# The electronic structure of Ra2HoIn2I13, state by state

The nominal charges in Ra2HoIn2I13 are Ra +2, Ho +3, In +3 and I -1. A search with the open learned potential PET-MAD (pet-mad-s v1.6.0), an open potential that learned r²SCAN found its low states, of which a few were chosen to stand for the rest. The states were relaxed in DFT (VASP 6.6.1, r²SCAN+rVV10, PAW, a cutoff of 600 eV, no spin-orbit coupling and no U), keeping their symmetry. They were picked by the potential's energies, as the lowest states of the close polymorphs and of some unlike ones, with samples of the orderings, so some low states are left out. The relaxations used a coarser k-mesh than the final energies and bands. The 4f electrons of Ho were held in the core. A structure is given by its space group, its conventional cell in Å and degrees, and one atom of each site, with its Wyckoff position and fractional coordinates. Wave vectors and meshes refer to the primitive cell that was calculated, which isn't always the one printed. An atom's neighbours are those within 1.2 times the distance of its nearest, with each distance scaled by the two atoms' covalent radii, and any within the sum of those radii.

F1-1, one ordering of polymorph F1, has 36 atoms in the cell that was calculated.
Its relaxation, from the learned potential's structure, with the volume in Å³/atom, the pressure in GPa, the largest force in eV/Å and the energy in meV/atom above the last step's:
50.484 -0.55 0.455 +15.79
49.481 -0.36 0.512 +14.91
48.602 -0.28 0.406 +9.50
47.786 -0.04 0.276 +5.16
47.573 +0.05 0.174 +3.20
47.529 +0.15 0.190 +2.26
47.843 -0.06 0.175 +2.55
47.505 -0.04 0.125 +1.46
47.407 -0.17 0.201 +1.49
47.294 -0.04 0.138 +1.04
47.371 -0.07 0.199 +1.21
47.132 -0.04 0.170 +0.97
47.313 -0.05 0.167 +0.83
47.090 +0.03 0.155 +0.92
47.299 -0.03 0.099 +0.59
47.125 -0.05 0.153 +0.68
46.972 +0.07 0.118 +0.81
47.248 -0.01 0.177 +0.99
47.291 -0.04 0.151 +0.72
47.069 +0.01 0.129 +0.43
47.144 -0.02 0.109 +0.35
47.195 -0.01 0.125 +0.37
47.179 -0.02 0.095 +0.39
47.115 +0.01 0.080 +0.20
47.181 -0.01 0.094 +0.19
47.185 -0.03 0.048 +0.03
47.094 0.00 0.056 +0.09
47.152 0.00 0.032 0.00
Relaxed:
P1; a 11.343, b 11.415, c 14.469, α 105.3, β 102.0, γ 102.0
Ra 0.666 0.617 0.371
Ra 0.938 0.925 0.197
Ra 0.194 0.164 0.939
Ra 0.387 0.362 0.672
Ho 0.981 0.978 0.525
Ho 0.482 0.539 0.006
In 0.732 0.290 0.563
In 0.758 0.060 0.925
In 0.250 0.835 0.052
In 0.251 0.534 0.419
I 0.404 0.753 0.417
I 0.117 0.158 0.436
I 0.848 0.806 0.614
I 0.745 0.950 0.371
I 0.221 0.053 0.687
I 0.796 0.353 0.406
I 0.705 0.086 0.106
I 0.506 0.117 0.519
I 0.581 0.964 0.751
I 0.025 0.763 0.384
I 0.923 0.207 0.658
I 0.258 0.072 0.175
I 0.436 0.402 0.437
I 0.922 0.289 0.952
I 0.557 0.670 0.872
I 0.386 0.427 0.154
I 0.220 0.454 0.869
I 0.741 0.600 0.140
I 0.266 0.859 0.874
I 0.201 0.570 0.601
I 0.056 0.667 0.069
I 0.061 0.398 0.254
I 0.515 0.291 0.903
I 0.467 0.792 0.145
I 0.731 0.490 0.715
I 0.924 0.908 0.932
Ra has 8 or 9 I at 3.53–4.01 Å; Ho has 6 I at 2.91–3.11 Å; In has 4 I at 2.67–2.82 Å.
By those neighbours, the Ra polyhedra share corners, edges and faces with one another and form sheets; no two Ho share an anion; no two In share an anion. All the bonds between cations and anions together form a three-dimensional network.

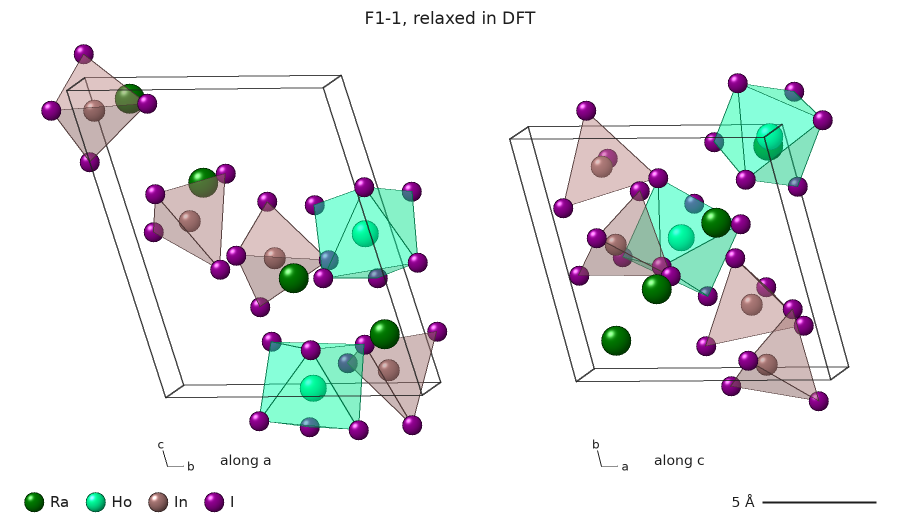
F1-1, relaxed in DFT, seen along a (left) and along c (right), with its conventional cell outlined. Polyhedra are drawn round Ho and In, and the bonds of Ra are left out.

Volume 47.15 Å³/atom. Energy +0.4 meV/atom above DFT's lowest, where the learned potential had +0.3 above its own lowest of these.
On the final k-mesh, 2×2×2, the largest force is 0.064 eV/Å.
The gap is 2.56 eV, and direct.
The valence top lies at k = (0.000, 0.000, 0.000) in the calculated cell's axes, and is 96% I p. Its inverse masses along x, y and z are 1.24, 0.26 and 0.09 per electron mass.
The conduction bottom lies at k = (0.000, 0.000, 0.000) in the calculated cell's axes, and is 47% In s, 39% I p and 6% I s. Its inverse masses along x, y and z are 0.91, 1.23 and 0.60 per electron mass.
The relaxation and the bands in r²SCAN+rVV10 took 17485 s on 16 CPU cores (AMD EPYC).
The density of states per eV and atom, smeared by 0.1 eV, against the energy in eV from the valence top. An orbital's share counts only what lies in the atoms' spheres. Energies with no states are left out. Columns: total, In s, In p, I p, I d, Ho d, Ra d.
-5.4: 0.03 0.01 0.00 0.01 0.00 0.00 0.00
-5.2: 0.23 0.09 0.00 0.05 0.00 0.00 0.00
-5.0: 0.27 0.10 0.00 0.06 0.00 0.00 0.00
-4.8: 0.48 0.18 0.00 0.11 0.00 0.00 0.00
-4.6: 0.11 0.04 0.00 0.03 0.00 0.00 0.00
-3.2: 0.20 0.00 0.01 0.08 0.00 0.00 0.00
-3.0: 0.47 0.00 0.02 0.19 0.00 0.00 0.00
-2.8: 0.68 0.00 0.04 0.28 0.00 0.01 0.00
-2.6: 0.95 0.00 0.04 0.39 0.00 0.01 0.00
-2.4: 1.27 0.00 0.05 0.53 0.00 0.02 0.00
-2.2: 1.15 0.00 0.04 0.49 0.00 0.02 0.00
-2.0: 1.14 0.00 0.02 0.50 0.00 0.03 0.00
-1.8: 1.35 0.00 0.02 0.61 0.00 0.03 0.00
-1.6: 1.48 0.00 0.01 0.69 0.00 0.04 0.01
-1.4: 1.63 0.00 0.01 0.78 0.00 0.04 0.01
-1.2: 1.75 0.00 0.01 0.86 0.00 0.02 0.01
-1.0: 1.85 0.00 0.01 0.94 0.00 0.01 0.01
-0.8: 1.75 0.00 0.01 0.92 0.00 0.01 0.01
-0.6: 1.80 0.00 0.00 0.97 0.00 0.01 0.01
-0.4: 1.50 0.00 0.00 0.83 0.00 0.01 0.00
-0.2: 1.05 0.00 0.00 0.59 0.00 0.01 0.00
0.0: 0.51 0.00 0.00 0.29 0.00 0.00 0.00
0.2: 0.02 0.00 0.00 0.01 0.00 0.00 0.00
2.4: 0.02 0.01 0.00 0.00 0.00 0.00 0.00
2.6: 0.24 0.08 0.00 0.07 0.01 0.01 0.00
2.8: 0.48 0.17 0.00 0.14 0.01 0.01 0.00
3.0: 0.36 0.13 0.00 0.11 0.01 0.00 0.00
3.2: 0.02 0.01 0.00 0.01 0.00 0.00 0.00
3.6: 0.17 0.00 0.00 0.01 0.01 0.08 0.00
3.8: 0.66 0.01 0.01 0.04 0.02 0.33 0.01
4.0: 0.61 0.01 0.01 0.04 0.02 0.33 0.01
4.2: 0.23 0.00 0.00 0.01 0.01 0.13 0.00
4.4: 0.09 0.00 0.01 0.00 0.00 0.00 0.01
4.6: 0.44 0.00 0.04 0.02 0.02 0.01 0.04
4.8: 0.58 0.00 0.05 0.03 0.03 0.03 0.05
5.0: 0.96 0.00 0.07 0.05 0.04 0.05 0.10
5.2: 1.20 0.00 0.08 0.07 0.05 0.07 0.12
5.4: 1.23 0.00 0.06 0.07 0.06 0.10 0.14
5.6: 1.25 0.00 0.06 0.08 0.06 0.10 0.15
5.8: 1.24 0.00 0.07 0.09 0.06 0.11 0.14

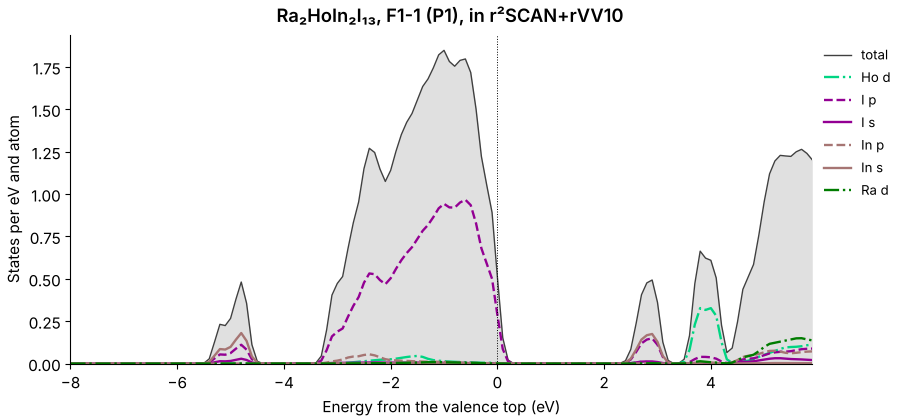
Density of states of F1-1, smeared by 0.1 eV. The gap on the k-mesh is 2.56 eV. The valence top has most weight on I p, and the conduction bottom on In s. No bands along a path were calculated for this cell of 36 atoms.

F1-SQS, a special quasirandom structure of polymorph F1, has 36 atoms in the cell that was calculated.
The relaxation didn't finish. Its last structure:
P1; a 11.249, b 11.730, c 13.881, α 92.3, β 104.2, γ 101.7
Ra 0.013 0.938 0.559
Ra 0.658 0.600 0.385
Ra 0.942 0.895 0.197
Ra 0.188 0.201 0.927
Ho 0.492 0.548 0.008
Ho 0.417 0.435 0.709
In 0.698 0.229 0.568
In 0.774 0.119 0.951
In 0.256 0.847 0.028
In 0.214 0.557 0.406
I 0.384 0.734 0.360
I 0.130 0.092 0.383
I 0.808 0.715 0.628
I 0.742 0.903 0.358
I 0.260 0.197 0.682
I 0.802 0.344 0.430
I 0.744 0.115 0.140
I 0.491 0.064 0.492
I 0.577 0.034 0.796
I 0.013 0.703 0.391
I 0.898 0.145 0.686
I 0.290 0.049 0.149
I 0.415 0.415 0.485
I 0.936 0.332 0.961
I 0.580 0.653 0.832
I 0.375 0.429 0.156
I 0.237 0.496 0.859
I 0.747 0.592 0.143
I 0.222 0.906 0.834
I 0.215 0.568 0.608
I 0.083 0.677 0.072
I 0.057 0.398 0.262
I 0.518 0.320 0.926
I 0.493 0.798 0.081
I 0.682 0.393 0.714
I 0.924 0.955 0.938
Ra has 7 to 9 I at 3.37–4.04 Å; Ho has 6 or 7 I at 2.93–3.38 Å; In has 4 or 5 I at 2.66–3.10 Å.
By those neighbours, the Ra polyhedra share corners and faces with one another and form sheets; the Ho polyhedra share faces with one another and form isolated groups; no two In share an anion. All the bonds between cations and anions together form a three-dimensional network.
Volume 48.08 Å³/atom. Energy +45.8 meV/atom above DFT's lowest, where the learned potential had +31.2 above its own lowest of these.
On the final k-mesh, 2×2×2, the largest force is 0.038 eV/Å.
The gap is 1.94 eV, and direct.
The valence top lies at k = (0.000, 0.000, 0.000) in the calculated cell's axes, and is 97% I p. Its inverse masses along x, y and z are 0.24, 0.35 and 0.02 per electron mass.
The conduction bottom lies at k = (0.000, 0.000, 0.000) in the calculated cell's axes, and is 47% In s, 39% I p, 5% I s, 3% Ho d and 3% I d. Its inverse masses along x, y and z are 0.72, 0.43 and 0.53 per electron mass.
The relaxation and the bands in r²SCAN+rVV10 took 17795 s on 16 CPU cores (AMD EPYC), not counting earlier runs of it.

F2-1, one ordering of polymorph F2, has 36 atoms in the cell that was calculated.
The relaxation didn't finish. Its last structure:
P1; a 11.294, b 12.179, c 14.181, α 103.7, β 98.4, γ 105.5
Ra 0.354 0.367 0.635
Ra 0.142 0.013 0.791
Ra 0.856 0.823 0.043
Ra 0.663 0.655 0.332
Ho 0.988 0.063 0.495
Ho 0.500 0.520 0.005
In 0.672 0.280 0.470
In 0.955 0.167 0.045
In 0.217 0.743 0.950
In 0.419 0.744 0.559
I 0.216 0.624 0.619
I 0.878 0.857 0.577
I 0.094 0.260 0.418
I 0.027 0.228 0.698
I 0.944 0.866 0.306
I 0.692 0.347 0.671
I 0.836 0.000 0.862
I 0.823 0.444 0.399
I 0.017 0.391 0.041
I 0.242 0.039 0.562
I 0.714 0.057 0.424
I 0.990 0.715 0.823
I 0.568 0.591 0.553
I 0.794 0.097 0.160
I 0.403 0.425 0.160
I 0.598 0.625 0.846
I 0.550 0.770 0.132
I 0.426 0.273 0.858
I 0.158 0.762 0.130
I 0.376 0.741 0.364
I 0.396 0.922 0.921
I 0.542 0.967 0.674
I 0.759 0.536 0.097
I 0.244 0.520 0.886
I 0.425 0.228 0.382
I 0.159 0.081 0.075
Ra has 8 to 10 I at 3.56–4.13 Å; Ho has 6 I at 2.92–3.13 Å; In has 4 I at 2.64–2.82 Å.
By those neighbours, the Ra polyhedra share corners and faces with one another and form sheets; no two Ho share an anion; no two In share an anion. All the bonds between cations and anions together form a three-dimensional network.
Volume 49.43 Å³/atom. Energy +14.3 meV/atom above DFT's lowest, where the learned potential had +4.8 above its own lowest of these.
On the final k-mesh, 2×2×2, the largest force is 0.067 eV/Å.
The gap is 2.49 eV, and direct to within 0.005 eV.
The valence top lies at k = (0.000, 0.000, 0.500) in the calculated cell's axes, and is 95% I p. Its inverse masses along x, y and z are 0.51, 0.22 and 0.05 per electron mass.
The conduction bottom lies at k = (0.000, 0.000, 0.000) in the calculated cell's axes, and is 48% In s, 39% I p, 5% I s and 3% I d. Its inverse masses along x, y and z are 0.40, 0.80 and 0.54 per electron mass.
The relaxation and the bands in r²SCAN+rVV10 took 18316 s on 16 CPU cores (AMD EPYC).

S1, an ordered state, has 36 atoms in the cell that was calculated.
Its relaxation, from the learned potential's structure, with the volume in Å³/atom, the pressure in GPa, the largest force in eV/Å and the energy in meV/atom above the last step's:
49.003 -0.59 0.401 +9.68
48.030 -0.39 0.451 +8.21
47.212 -0.29 0.329 +4.11
46.410 +0.01 0.198 +1.78
46.617 +0.11 0.223 +1.21
47.172 +0.03 0.236 +1.26
47.530 -0.15 0.326 +2.83
46.642 -0.02 0.238 +1.66
46.634 -0.05 0.309 +2.57
47.158 0.00 0.268 +1.78
47.026 -0.04 0.232 +1.71
46.807 -0.03 0.258 +1.31
46.950 -0.08 0.251 +0.54
46.991 0.00 0.204 +0.79
46.905 +0.09 0.129 +0.47
47.015 -0.02 0.144 +0.18
47.015 -0.01 0.141 +0.18
46.081 +0.26 0.169 +0.97
46.873 +0.01 0.208 +1.08
46.982 +0.01 0.123 +0.14
46.888 +0.02 0.223 +1.17
46.953 -0.01 0.165 +0.89
46.993 -0.03 0.197 +0.73
46.959 +0.02 0.131 +0.42
47.031 -0.01 0.100 0.00
The relaxation didn't finish. Its last structure:
P1; a 11.341, b 11.341, c 16.106, α 92.6, β 110.2, γ 116.3
Ra 0.716 0.756 0.937
Ra 0.316 0.318 0.992
Ra 0.217 0.717 0.492
Ra 0.721 0.259 0.438
Ho 0.241 0.509 0.754
Ho 0.786 0.554 0.254
In 0.064 0.801 0.841
In 0.034 0.184 0.160
In 0.582 0.816 0.342
In 0.516 0.168 0.660
I 0.224 0.011 0.606
I 0.034 0.258 0.780
I 0.452 0.776 0.735
I 0.362 0.648 0.951
I 0.118 0.396 0.554
I 0.991 0.649 0.959
I 0.138 0.421 0.104
I 0.852 0.005 0.459
I 0.163 0.193 0.336
I 0.454 0.414 0.796
I 0.024 0.615 0.700
I 0.450 0.955 0.256
I 0.094 0.022 0.061
I 0.737 0.044 0.072
I 0.499 0.322 0.234
I 0.061 0.786 0.279
I 0.843 0.624 0.451
I 0.695 0.472 0.053
I 0.424 0.607 0.402
I 0.570 0.375 0.571
I 0.331 0.022 0.902
I 0.686 0.215 0.835
I 0.917 0.377 0.296
I 0.624 0.714 0.199
I 0.839 0.846 0.753
I 0.578 0.007 0.559
Ra has 8 I at 3.56–4.02 Å; Ho has 6 I at 2.93–3.07 Å; In has 4 I at 2.68–2.84 Å.
By those neighbours, the Ra polyhedra share corners and faces with one another and form sheets; no two Ho share an anion; no two In share an anion. All the bonds between cations and anions together form a three-dimensional network.

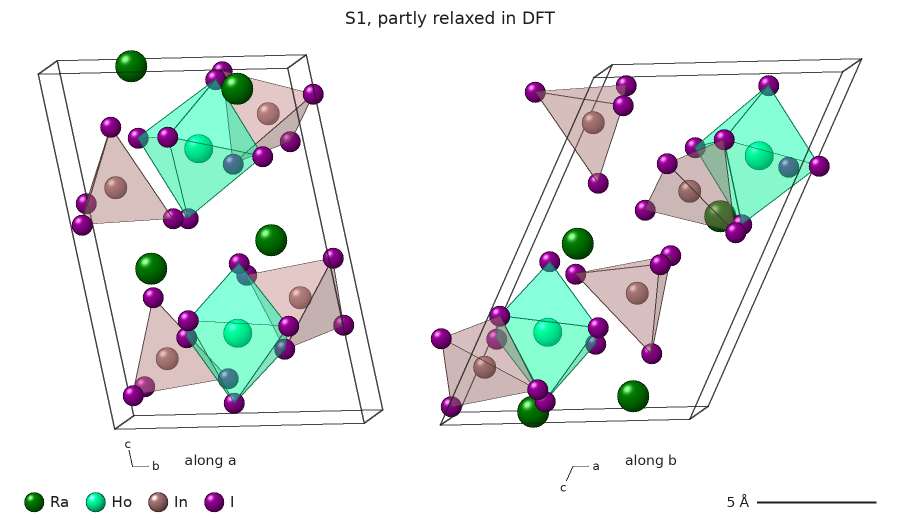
S1, partly relaxed in DFT, seen along a (left) and along b (right), with its conventional cell outlined. Polyhedra are drawn round Ho and In, and the bonds of Ra are left out.

Volume 47.03 Å³/atom. Energy +0.3 meV/atom above DFT's lowest, where the learned potential had +1.2 above its own lowest of these.
On the final k-mesh, 3×3×2, the largest force is 0.099 eV/Å.
The gap is 2.55 eV, and the smallest direct one 2.56 eV.
The valence top lies at k = (-0.333, 0.333, 0.500) in the calculated cell's axes, and is 97% I p. Its inverse masses along x, y and z are 0.23, 0.43 and 0.25 per electron mass.
The conduction bottom lies at k = (0.000, 0.000, 0.000) in the calculated cell's axes, and is 47% In s, 40% I p and 7% I s. Its inverse masses along x, y and z are 1.03, 1.12 and 0.97 per electron mass.
The relaxation and the bands in r²SCAN+rVV10 took 7513 s on 16 CPU cores (AMD EPYC), not counting earlier runs of it.
The bands nearest the valence top, in eV from it:
Γ: -0.42 -0.34 -0.27 -0.24 -0.18 -0.07 -0.04 -0.01 2.55 2.71 2.86 2.91 3.71 3.76 3.83 3.95
X: -0.48 -0.47 -0.28 -0.27 -0.15 -0.11 -0.04 -0.02 2.66 2.67 2.85 2.86 3.77 3.79 3.84 3.85
Y: -0.40 -0.36 -0.34 -0.28 -0.22 -0.11 -0.06 -0.04 2.68 2.72 2.86 2.88 3.68 3.77 3.79 3.92
Z: -0.41 -0.37 -0.30 -0.27 -0.21 -0.14 -0.07 -0.04 2.68 2.72 2.87 2.88 3.68 3.77 3.79 3.92
R: -0.39 -0.38 -0.28 -0.27 -0.23 -0.22 -0.04 -0.03 2.66 2.67 2.91 2.92 3.75 3.77 3.83 3.84
T: -0.44 -0.38 -0.29 -0.25 -0.22 -0.20 -0.06 0.01 2.63 2.73 2.88 2.94 3.63 3.74 3.79 4.03
U: -0.41 -0.39 -0.37 -0.30 -0.20 -0.15 -0.07 -0.05 2.68 2.71 2.87 2.89 3.75 3.78 3.86 3.88
V: -0.40 -0.40 -0.36 -0.33 -0.21 -0.13 -0.06 -0.04 2.69 2.70 2.87 2.90 3.76 3.78 3.86 3.88
0.2 of the way from Γ to X: -0.42 -0.34 -0.26 -0.26 -0.18 -0.07 -0.04 -0.01 2.56 2.71 2.85 2.91 3.71 3.76 3.83 3.94
0.4 of the way from Γ to X: -0.43 -0.34 -0.30 -0.26 -0.18 -0.08 -0.04 -0.01 2.58 2.71 2.85 2.90 3.74 3.76 3.82 3.92
0.6 of the way from Γ to X: -0.45 -0.40 -0.30 -0.26 -0.17 -0.09 -0.04 -0.01 2.60 2.70 2.85 2.88 3.76 3.77 3.81 3.90
0.8 of the way from Γ to X: -0.47 -0.46 -0.28 -0.26 -0.16 -0.10 -0.04 -0.02 2.63 2.69 2.85 2.87 3.77 3.80 3.81 3.87
0.2 of the way from Y to Γ: -0.40 -0.37 -0.34 -0.28 -0.21 -0.11 -0.06 -0.03 2.68 2.71 2.87 2.88 3.69 3.76 3.80 3.92
0.4 of the way from Y to Γ: -0.39 -0.37 -0.34 -0.27 -0.21 -0.10 -0.06 -0.03 2.66 2.70 2.87 2.89 3.69 3.75 3.82 3.92
0.6 of the way from Y to Γ: -0.40 -0.35 -0.31 -0.26 -0.21 -0.09 -0.06 -0.02 2.61 2.71 2.86 2.90 3.70 3.75 3.83 3.93
0.8 of the way from Y to Γ: -0.41 -0.34 -0.28 -0.24 -0.19 -0.07 -0.05 -0.01 2.57 2.71 2.86 2.91 3.70 3.76 3.83 3.94
0.2 of the way from Γ to Z: -0.42 -0.34 -0.28 -0.24 -0.19 -0.07 -0.04 -0.02 2.57 2.71 2.86 2.91 3.70 3.76 3.83 3.94
0.4 of the way from Γ to Z: -0.40 -0.34 -0.31 -0.25 -0.20 -0.10 -0.05 -0.03 2.61 2.71 2.86 2.90 3.70 3.75 3.83 3.93
0.6 of the way from Γ to Z: -0.40 -0.36 -0.32 -0.26 -0.21 -0.12 -0.06 -0.04 2.66 2.70 2.87 2.89 3.69 3.75 3.82 3.92
0.8 of the way from Γ to Z: -0.41 -0.37 -0.31 -0.27 -0.21 -0.13 -0.07 -0.04 2.68 2.71 2.87 2.88 3.68 3.76 3.80 3.92
0.2 of the way from R to Γ: -0.39 -0.37 -0.29 -0.27 -0.23 -0.21 -0.04 -0.03 2.65 2.68 2.90 2.91 3.75 3.78 3.83 3.85
0.4 of the way from R to Γ: -0.38 -0.36 -0.29 -0.28 -0.21 -0.17 -0.04 -0.03 2.63 2.69 2.89 2.91 3.75 3.80 3.80 3.87
0.6 of the way from R to Γ: -0.39 -0.34 -0.28 -0.27 -0.20 -0.12 -0.04 -0.03 2.60 2.70 2.87 2.90 3.74 3.77 3.81 3.90
0.8 of the way from R to Γ: -0.41 -0.34 -0.27 -0.25 -0.19 -0.08 -0.04 -0.02 2.56 2.71 2.86 2.91 3.72 3.76 3.83 3.93
0.2 of the way from Γ to T: -0.41 -0.34 -0.27 -0.25 -0.19 -0.08 -0.04 -0.02 2.57 2.71 2.85 2.91 3.71 3.76 3.82 3.93
0.4 of the way from Γ to T: -0.40 -0.33 -0.27 -0.26 -0.20 -0.14 -0.05 -0.02 2.62 2.69 2.86 2.91 3.70 3.77 3.80 3.91
0.6 of the way from Γ to T: -0.41 -0.34 -0.29 -0.26 -0.21 -0.18 -0.06 -0.01 2.66 2.68 2.87 2.92 3.67 3.77 3.79 3.93
0.8 of the way from Γ to T: -0.43 -0.37 -0.29 -0.26 -0.21 -0.20 -0.06 0.01 2.64 2.72 2.88 2.93 3.64 3.75 3.79 4.00
0.2 of the way from U to Γ: -0.41 -0.38 -0.35 -0.30 -0.20 -0.14 -0.07 -0.05 2.67 2.71 2.87 2.89 3.75 3.78 3.84 3.90
0.4 of the way from U to Γ: -0.40 -0.37 -0.33 -0.30 -0.20 -0.12 -0.06 -0.04 2.65 2.71 2.88 2.88 3.75 3.76 3.83 3.92
0.6 of the way from U to Γ: -0.39 -0.35 -0.31 -0.28 -0.20 -0.10 -0.06 -0.03 2.61 2.71 2.87 2.89 3.73 3.75 3.83 3.93
0.8 of the way from U to Γ: -0.42 -0.34 -0.28 -0.26 -0.19 -0.08 -0.04 -0.02 2.57 2.71 2.86 2.90 3.71 3.76 3.83 3.94
0.2 of the way from Γ to V: -0.41 -0.34 -0.28 -0.25 -0.19 -0.07 -0.05 -0.01 2.57 2.71 2.86 2.90 3.71 3.76 3.83 3.94
0.4 of the way from Γ to V: -0.40 -0.36 -0.32 -0.28 -0.20 -0.09 -0.06 -0.02 2.61 2.71 2.87 2.90 3.73 3.76 3.83 3.93
0.6 of the way from Γ to V: -0.40 -0.38 -0.34 -0.30 -0.20 -0.11 -0.07 -0.03 2.65 2.71 2.87 2.89 3.75 3.77 3.83 3.92
0.8 of the way from Γ to V: -0.41 -0.38 -0.35 -0.33 -0.21 -0.12 -0.06 -0.03 2.68 2.70 2.87 2.90 3.76 3.78 3.84 3.90
The density of states per eV and atom, smeared by 0.1 eV, against the energy in eV from the valence top. An orbital's share counts only what lies in the atoms' spheres. Energies with no states are left out. Columns: total, In s, In p, I p, I d, Ho d, Ra d.
-5.2: 0.16 0.06 0.00 0.04 0.00 0.00 0.00
-5.0: 0.43 0.16 0.00 0.10 0.00 0.00 0.00
-4.8: 0.46 0.17 0.00 0.10 0.00 0.00 0.00
-4.6: 0.07 0.03 0.00 0.02 0.00 0.00 0.00
-3.2: 0.19 0.00 0.00 0.08 0.00 0.00 0.00
-3.0: 0.43 0.00 0.01 0.17 0.00 0.00 0.00
-2.8: 0.61 0.00 0.03 0.25 0.00 0.01 0.00
-2.6: 1.16 0.00 0.06 0.48 0.00 0.01 0.00
-2.4: 1.21 0.00 0.05 0.51 0.00 0.02 0.00
-2.2: 1.13 0.00 0.04 0.49 0.00 0.02 0.00
-2.0: 1.15 0.00 0.02 0.51 0.00 0.03 0.00
-1.8: 1.31 0.00 0.02 0.59 0.00 0.04 0.00
-1.6: 1.48 0.00 0.01 0.69 0.00 0.04 0.01
-1.4: 1.63 0.00 0.01 0.78 0.00 0.03 0.01
-1.2: 1.81 0.00 0.01 0.90 0.00 0.02 0.01
-1.0: 1.81 0.00 0.01 0.92 0.00 0.01 0.01
-0.8: 1.89 0.00 0.01 0.99 0.00 0.01 0.01
-0.6: 1.94 0.00 0.01 1.05 0.00 0.01 0.01
-0.4: 1.38 0.00 0.00 0.76 0.00 0.01 0.00
-0.2: 0.89 0.00 0.00 0.50 0.00 0.00 0.00
0.0: 0.52 0.00 0.00 0.29 0.00 0.00 0.00
0.2: 0.03 0.00 0.00 0.02 0.00 0.00 0.00
2.4: 0.01 0.00 0.00 0.00 0.00 0.00 0.00
2.6: 0.32 0.11 0.00 0.10 0.01 0.01 0.00
2.8: 0.53 0.19 0.00 0.16 0.01 0.01 0.00
3.0: 0.23 0.08 0.00 0.07 0.01 0.00 0.00
3.6: 0.19 0.00 0.00 0.01 0.01 0.09 0.00
3.8: 0.70 0.01 0.01 0.04 0.02 0.35 0.01
4.0: 0.51 0.00 0.01 0.03 0.02 0.28 0.01
4.2: 0.25 0.00 0.00 0.01 0.01 0.14 0.00
4.4: 0.16 0.00 0.02 0.01 0.01 0.01 0.01
4.6: 0.41 0.00 0.05 0.03 0.02 0.01 0.03
4.8: 0.53 0.00 0.03 0.03 0.02 0.02 0.06
5.0: 0.96 0.00 0.06 0.05 0.04 0.05 0.10
5.2: 1.20 0.00 0.08 0.07 0.05 0.07 0.13
5.4: 1.20 0.00 0.07 0.07 0.06 0.09 0.13
5.6: 1.23 0.00 0.07 0.08 0.06 0.10 0.14
5.8: 1.35 0.00 0.08 0.10 0.07 0.11 0.15
6.0: 1.38 0.00 0.09 0.11 0.07 0.13 0.16
6.2: 1.12 0.00 0.08 0.09 0.06 0.11 0.14
6.4: 0.90 0.00 0.04 0.07 0.05 0.05 0.12
6.6: 0.77 0.00 0.02 0.06 0.04 0.03 0.10
6.8: 0.71 0.00 0.02 0.05 0.04 0.02 0.07
7.0: 0.71 0.00 0.01 0.05 0.04 0.01 0.05
7.2: 0.91 0.00 0.02 0.06 0.07 0.01 0.04
7.4: 0.98 0.00 0.02 0.06 0.08 0.01 0.04
7.6: 0.99 0.00 0.02 0.06 0.08 0.01 0.04
7.8: 1.00 0.00 0.02 0.06 0.09 0.01 0.04
8.0: 1.03 0.00 0.02 0.06 0.10 0.01 0.04

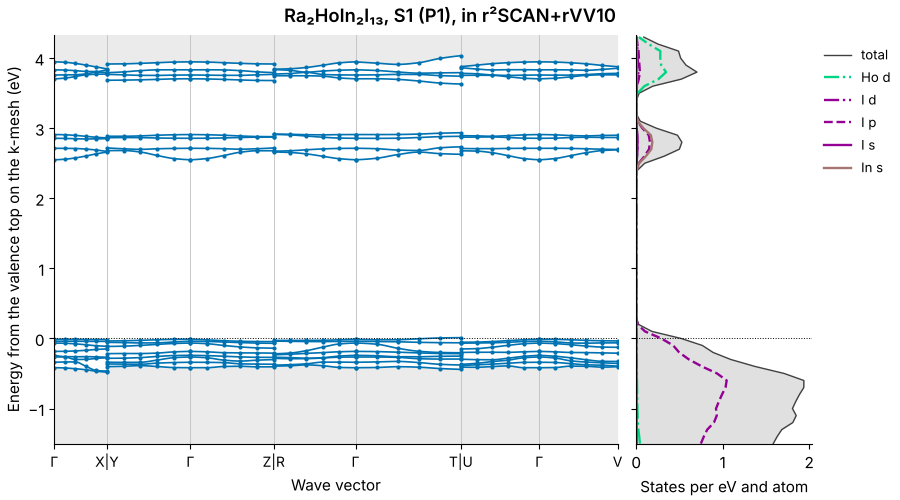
Bands and density of states of S1, in its cell of 36 atoms. The gap is 2.55 eV and indirect. The valence top lies at k = (-0.33, 0.33, 0.50) in the calculated cell's axes with most weight on I p, and the conduction bottom at Γ with most on In s. Dots are calculated levels and lines join them in order of energy; only 16 bands round the valence top were kept, and any others lie in the grey areas.

S10, an ordered state, has 36 atoms in the cell that was calculated.
Its relaxation, from the learned potential's structure, with the volume in Å³/atom, the pressure in GPa, the largest force in eV/Å and the energy in meV/atom above the last step's:
50.664 -0.56 0.458 +11.73
49.657 -0.35 0.529 +11.14
48.750 -0.17 0.339 +5.76
48.594 +0.02 0.237 +3.15
48.948 +0.12 0.207 +3.02
49.218 +0.04 0.302 +3.14
49.545 -0.08 0.212 +1.93
48.999 -0.02 0.211 +2.08
49.059 -0.02 0.198 +1.70
48.670 +0.09 0.255 +1.67
49.261 +0.01 0.223 +1.74
49.336 -0.02 0.273 +1.59
49.371 -0.06 0.251 +2.12
48.743 +0.08 0.184 +1.61
49.297 -0.04 0.173 +1.43
49.345 -0.03 0.152 +1.32
49.167 -0.01 0.230 +1.74
49.051 +0.05 0.166 +1.04
49.331 +0.04 0.211 +1.13
49.469 -0.07 0.267 +1.61
49.413 -0.06 0.155 +0.62
49.218 -0.03 0.135 +0.94
49.133 +0.04 0.124 +0.49
49.133 -0.02 0.229 +1.00
49.201 -0.02 0.131 +0.37
49.258 -0.02 0.106 +0.33
49.277 0.00 0.061 +0.14
49.175 +0.03 0.060 +0.15
49.298 -0.02 0.049 +0.07
49.283 -0.01 0.048 +0.06
49.287 0.00 0.035 0.00
Relaxed:
P1; a 11.162, b 12.210, c 14.374, α 104.3, β 97.3, γ 106.9
Ra 0.374 0.362 0.653
Ra 0.144 0.985 0.779
Ra 0.869 0.824 0.057
Ra 0.650 0.660 0.339
Ho 0.990 0.071 0.505
Ho 0.499 0.518 0.014
In 0.684 0.297 0.471
In 0.954 0.160 0.027
In 0.232 0.749 0.957
In 0.416 0.789 0.570
I 0.190 0.703 0.626
I 0.863 0.857 0.575
I 0.106 0.292 0.455
I 0.035 0.215 0.714
I 0.946 0.875 0.316
I 0.716 0.371 0.670
I 0.826 0.966 0.862
I 0.831 0.463 0.398
I 0.977 0.370 0.997
I 0.244 0.041 0.558
I 0.720 0.073 0.423
I 0.994 0.704 0.838
I 0.532 0.611 0.566
I 0.829 0.113 0.170
I 0.375 0.442 0.166
I 0.617 0.613 0.858
I 0.558 0.776 0.134
I 0.426 0.269 0.871
I 0.173 0.771 0.137
I 0.383 0.773 0.375
I 0.413 0.925 0.921
I 0.564 0.010 0.684
I 0.754 0.536 0.116
I 0.254 0.525 0.884
I 0.432 0.248 0.393
I 0.168 0.087 0.055
Ra has 8 or 9 I at 3.57–4.02 Å; Ho has 6 I at 2.93–3.14 Å; In has 4 I at 2.65–2.82 Å.
By those neighbours, the Ra polyhedra share corners and faces with one another and form sheets; no two Ho share an anion; no two In share an anion. All the bonds between cations and anions together form a three-dimensional network.

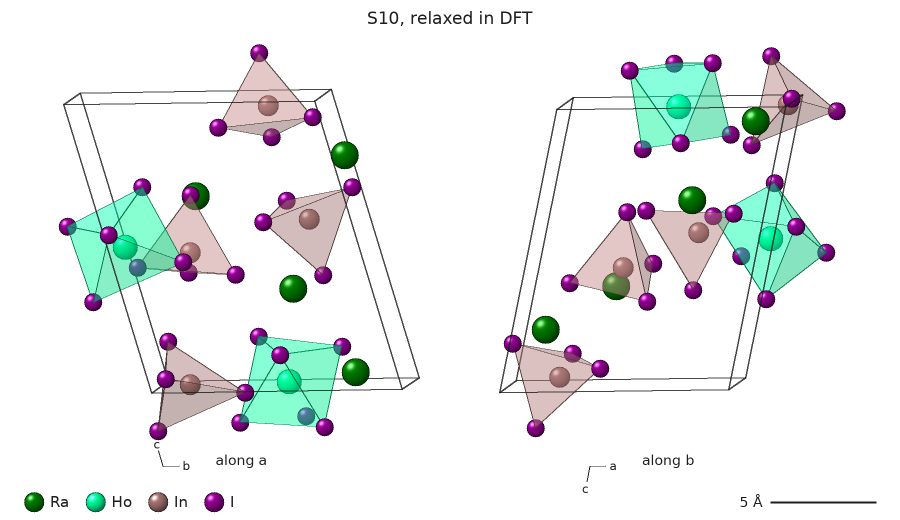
S10, relaxed in DFT, seen along a (left) and along b (right), with its conventional cell outlined. Polyhedra are drawn round Ho and In, and the bonds of Ra are left out.

Volume 49.29 Å³/atom. Energy +13.9 meV/atom above DFT's lowest, where the learned potential had +2.4 above its own lowest of these.
On the final k-mesh, 3×2×2, the largest force is 0.057 eV/Å.
The gap is 2.48 eV, and direct.
The valence top lies at k = (0.000, 0.000, 0.000) in the calculated cell's axes, and is 96% I p. Its inverse masses along x, y and z are 0.81, 0.32 and 0.08 per electron mass.
The conduction bottom lies at k = (0.000, 0.000, 0.000) in the calculated cell's axes, and is 48% In s, 39% I p and 5% I s. Its inverse masses along x, y and z are 0.35, 0.84 and 0.44 per electron mass.
The relaxation and the bands in r²SCAN+rVV10 took 28743 s on 16 CPU cores (AMD EPYC).
The density of states per eV and atom, smeared by 0.1 eV, against the energy in eV from the valence top. An orbital's share counts only what lies in the atoms' spheres. Energies with no states are left out. Columns: total, In s, In p, I p, I d, Ho d, Ra d.
-5.4: 0.04 0.01 0.00 0.01 0.00 0.00 0.00
-5.2: 0.23 0.09 0.00 0.05 0.00 0.00 0.00
-5.0: 0.36 0.14 0.00 0.08 0.00 0.00 0.00
-4.8: 0.45 0.17 0.00 0.10 0.00 0.00 0.00
-4.6: 0.03 0.01 0.00 0.01 0.00 0.00 0.00
-3.2: 0.18 0.00 0.01 0.07 0.00 0.00 0.00
-3.0: 0.52 0.00 0.02 0.21 0.00 0.00 0.00
-2.8: 0.65 0.00 0.03 0.26 0.00 0.00 0.00
-2.6: 1.00 0.00 0.05 0.41 0.00 0.01 0.00
-2.4: 1.24 0.00 0.06 0.52 0.00 0.01 0.00
-2.2: 1.04 0.00 0.04 0.45 0.00 0.02 0.00
-2.0: 1.25 0.00 0.02 0.55 0.00 0.04 0.00
-1.8: 1.51 0.00 0.02 0.69 0.00 0.04 0.00
-1.6: 1.60 0.00 0.01 0.75 0.00 0.05 0.01
-1.4: 1.59 0.00 0.01 0.76 0.00 0.03 0.01
-1.2: 1.63 0.00 0.01 0.81 0.00 0.02 0.01
-1.0: 1.74 0.00 0.01 0.89 0.00 0.01 0.01
-0.8: 1.84 0.00 0.01 0.97 0.00 0.01 0.01
-0.6: 1.77 0.00 0.00 0.96 0.00 0.01 0.01
-0.4: 1.51 0.00 0.00 0.83 0.00 0.01 0.00
-0.2: 1.00 0.00 0.00 0.56 0.00 0.01 0.00
0.0: 0.45 0.00 0.00 0.25 0.00 0.00 0.00
0.2: 0.02 0.00 0.00 0.01 0.00 0.00 0.00
2.4: 0.09 0.03 0.00 0.03 0.00 0.00 0.00
2.6: 0.36 0.12 0.00 0.10 0.01 0.01 0.00
2.8: 0.23 0.08 0.00 0.07 0.01 0.00 0.00
3.0: 0.39 0.14 0.00 0.12 0.01 0.00 0.00
3.2: 0.04 0.01 0.00 0.01 0.00 0.00 0.00
3.4: 0.01 0.00 0.00 0.00 0.00 0.00 0.00
3.6: 0.24 0.00 0.00 0.01 0.01 0.12 0.00
3.8: 0.72 0.01 0.00 0.04 0.02 0.37 0.01
4.0: 0.62 0.00 0.00 0.04 0.02 0.34 0.01
4.2: 0.09 0.00 0.00 0.00 0.00 0.05 0.00
4.4: 0.06 0.00 0.01 0.00 0.00 0.00 0.00
4.6: 0.43 0.00 0.05 0.03 0.02 0.02 0.03
4.8: 0.82 0.00 0.08 0.05 0.04 0.04 0.06
5.0: 0.93 0.00 0.07 0.05 0.04 0.07 0.08
5.2: 1.16 0.00 0.08 0.07 0.05 0.10 0.10
5.4: 1.26 0.00 0.07 0.08 0.06 0.12 0.13
5.6: 1.24 0.00 0.07 0.08 0.06 0.11 0.14
5.8: 1.13 0.00 0.06 0.08 0.05 0.09 0.14

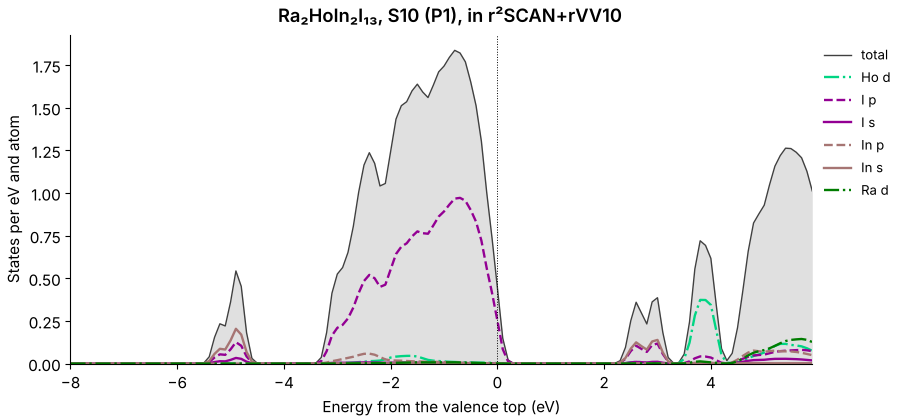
Density of states of S10, smeared by 0.1 eV. The gap on the k-mesh is 2.48 eV. The valence top has most weight on I p, and the conduction bottom on In s. No bands along a path were calculated for this cell of 36 atoms.

S103, an ordered state, has 18 atoms in the cell that was calculated.
Its relaxation, from the learned potential's structure, with the volume in Å³/atom, the pressure in GPa, the largest force in eV/Å and the energy in meV/atom above the last step's:
48.842 -0.67 0.463 +11.30
47.872 -0.45 0.505 +10.80
46.934 -0.25 0.335 +5.13
46.878 +0.03 0.254 +3.17
46.496 +0.20 0.324 +5.07
46.727 +0.04 0.292 +2.68
46.646 -0.06 0.178 +1.76
46.479 -0.06 0.167 +1.45
46.408 +0.06 0.244 +2.20
46.658 +0.01 0.147 +0.99
46.517 +0.04 0.214 +1.49
46.327 -0.03 0.227 +1.34
46.426 -0.01 0.120 +0.65
46.478 0.00 0.066 +0.14
46.504 -0.01 0.082 +0.29
46.480 -0.01 0.040 +0.06
46.481 -0.01 0.030 +0.03
46.487 +0.01 0.031 +0.02
46.500 -0.01 0.053 +0.06
46.543 +0.03 0.017 -0.01
46.745 -0.06 0.024 +0.04
46.612 -0.04 0.014 0.00
The relaxation didn't finish. Its last structure:
P1; a 8.841, b 9.401, c 11.009, α 108.0, β 91.2, γ 104.4
Ra 0.533 0.830 0.402
Ra 0.102 0.158 0.238
Ho 0.585 0.351 0.499
In 0.769 0.811 0.857
In 0.120 0.520 0.040
I 0.339 0.119 0.575
I 0.147 0.782 0.257
I 0.844 0.188 0.505
I 0.808 0.637 0.481
I 0.319 0.503 0.488
I 0.566 0.941 0.770
I 0.499 0.138 0.232
I 0.150 0.549 0.809
I 0.655 0.491 0.792
I 0.856 0.327 0.085
I 0.380 0.433 0.103
I 0.075 0.976 0.874
I 0.751 0.839 0.121
Ra has 8 or 9 I at 3.57–4.03 Å; Ho has 6 I at 2.96–3.07 Å; In has 4 I at 2.65–2.85 Å.
By those neighbours, the Ra polyhedra share edges with one another and form sheets; no two Ho share an anion; no two In share an anion. All the bonds between cations and anions together form a three-dimensional network.

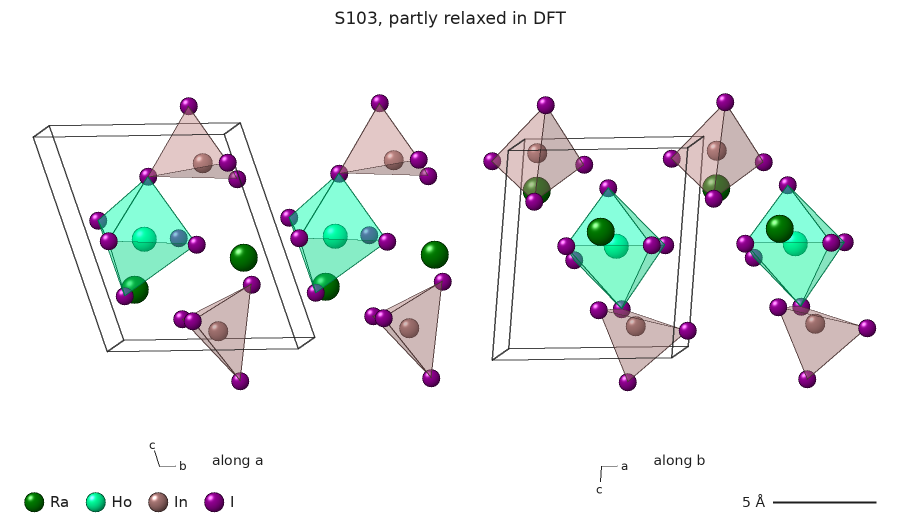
S103, partly relaxed in DFT, seen along a (left) and along b (right), with its conventional cell outlined. Polyhedra are drawn round Ho and In, and the bonds of Ra are left out.

Volume 46.54 Å³/atom. Energy +10.6 meV/atom above DFT's lowest, where the learned potential had +9.6 above its own lowest of these.
On the final k-mesh, 3×3×3, the largest force is 0.020 eV/Å.
The gap is 2.36 eV, and the smallest direct one 2.38 eV.
The valence top lies at T_2, and is 97% I p. Its inverse masses along x, y and z are 0.01, 0.18 and 0.46 per electron mass.
The conduction bottom lies at Γ, and is 47% In s, 39% I p and 6% I s. Its inverse masses along x, y and z are 0.95, 0.84 and 0.93 per electron mass.
The relaxation and the bands in r²SCAN+rVV10 took 7300 s on 16 CPU cores (AMD EPYC).
The bands nearest the valence top, in eV from it:
Γ: -0.57 -0.53 -0.50 -0.40 -0.30 -0.14 -0.10 -0.01 2.37 2.98 3.66 3.86 3.99 4.56 4.71 4.87
X: -0.59 -0.52 -0.52 -0.35 -0.30 -0.23 -0.20 -0.04 2.51 3.10 3.79 3.86 4.00 4.51 4.73 4.97
Y: -0.60 -0.57 -0.46 -0.40 -0.29 -0.28 -0.17 -0.02 2.47 3.00 3.67 3.89 4.02 4.55 4.74 4.87
Z: -0.56 -0.54 -0.44 -0.39 -0.27 -0.20 -0.10 -0.05 2.49 2.97 3.81 3.88 3.97 4.60 4.73 4.93
R_2: -0.57 -0.51 -0.46 -0.35 -0.33 -0.16 -0.10 -0.05 2.60 3.03 3.82 4.00 4.03 4.44 4.92 5.03
T_2: -0.51 -0.46 -0.45 -0.43 -0.32 -0.27 -0.10 0.01 2.44 3.02 3.80 3.87 4.03 4.56 4.74 4.99
U_2: -0.54 -0.50 -0.45 -0.40 -0.32 -0.27 -0.15 -0.12 2.61 3.02 3.82 3.97 4.01 4.69 4.92 5.04
V_2: -0.62 -0.56 -0.43 -0.39 -0.37 -0.26 -0.13 -0.06 2.60 3.10 3.79 3.81 4.03 4.47 4.81 4.91
0.5 of the way from Γ to X: -0.57 -0.53 -0.44 -0.40 -0.31 -0.21 -0.16 -0.03 2.45 3.04 3.73 3.86 3.99 4.55 4.77 4.88
0.5 of the way from Y to Γ: -0.56 -0.51 -0.46 -0.41 -0.32 -0.22 -0.13 -0.03 2.43 2.98 3.66 3.87 4.00 4.58 4.73 4.88
0.5 of the way from Γ to Z: -0.57 -0.51 -0.45 -0.38 -0.37 -0.18 -0.10 -0.04 2.44 2.96 3.73 3.87 3.98 4.58 4.74 4.90
0.5 of the way from R_2 to Γ: -0.59 -0.52 -0.48 -0.43 -0.33 -0.22 -0.14 0.01 2.50 3.03 3.77 3.87 4.02 4.56 4.87 4.95
0.5 of the way from Γ to T_2: -0.55 -0.52 -0.48 -0.39 -0.32 -0.26 -0.10 0.00 2.43 2.99 3.72 3.87 4.00 4.60 4.76 4.88
0.5 of the way from U_2 to Γ: -0.61 -0.54 -0.47 -0.44 -0.32 -0.19 -0.14 -0.10 2.50 3.02 3.77 3.87 4.01 4.63 4.90 4.97
0.5 of the way from Γ to V_2: -0.58 -0.54 -0.48 -0.39 -0.33 -0.27 -0.11 -0.05 2.50 3.05 3.73 3.83 4.02 4.55 4.76 4.90
The density of states per eV and atom, smeared by 0.1 eV, against the energy in eV from the valence top. An orbital's share counts only what lies in the atoms' spheres. Energies with no states are left out. Columns: total, In s, In p, I p, I d, Ho d, Ra d.
-5.2: 0.05 0.02 0.00 0.01 0.00 0.00 0.00
-5.0: 0.54 0.20 0.00 0.12 0.00 0.00 0.00
-4.8: 0.50 0.19 0.00 0.12 0.00 0.00 0.00
-4.6: 0.04 0.01 0.00 0.01 0.00 0.00 0.00
-3.2: 0.05 0.00 0.00 0.02 0.00 0.00 0.00
-3.0: 0.42 0.00 0.02 0.17 0.00 0.00 0.00
-2.8: 0.66 0.00 0.03 0.27 0.00 0.00 0.00
-2.6: 1.27 0.00 0.06 0.52 0.00 0.01 0.00
-2.4: 1.24 0.00 0.06 0.52 0.00 0.01 0.00
-2.2: 0.97 0.00 0.03 0.42 0.00 0.01 0.00
-2.0: 1.17 0.00 0.01 0.51 0.00 0.03 0.00
-1.8: 1.41 0.00 0.02 0.64 0.00 0.05 0.00
-1.6: 1.50 0.00 0.01 0.70 0.00 0.05 0.01
-1.4: 1.50 0.00 0.01 0.72 0.00 0.03 0.01
-1.2: 1.61 0.00 0.01 0.80 0.00 0.02 0.01
-1.0: 1.76 0.00 0.01 0.90 0.00 0.01 0.01
-0.8: 1.73 0.00 0.01 0.90 0.00 0.01 0.01
-0.6: 1.79 0.00 0.01 0.95 0.00 0.01 0.01
-0.4: 1.60 0.00 0.01 0.88 0.00 0.01 0.00
-0.2: 1.21 0.00 0.01 0.68 0.00 0.00 0.00
0.0: 0.62 0.00 0.00 0.35 0.00 0.00 0.00
0.2: 0.03 0.00 0.00 0.02 0.00 0.00 0.00
2.2: 0.01 0.00 0.00 0.00 0.00 0.00 0.00
2.4: 0.23 0.08 0.00 0.07 0.00 0.01 0.00
2.6: 0.30 0.10 0.00 0.09 0.01 0.01 0.00
2.8: 0.06 0.02 0.00 0.02 0.00 0.00 0.00
3.0: 0.40 0.14 0.00 0.12 0.01 0.00 0.00
3.2: 0.11 0.04 0.00 0.04 0.00 0.00 0.00
3.6: 0.12 0.00 0.00 0.01 0.00 0.06 0.00
3.8: 0.76 0.00 0.01 0.04 0.02 0.40 0.01
4.0: 0.70 0.01 0.01 0.05 0.02 0.37 0.01
4.2: 0.09 0.00 0.00 0.01 0.00 0.05 0.00
4.4: 0.16 0.00 0.03 0.01 0.01 0.01 0.01
4.6: 0.45 0.00 0.07 0.03 0.02 0.02 0.02
4.8: 0.59 0.00 0.05 0.03 0.03 0.04 0.05
5.0: 0.91 0.00 0.07 0.05 0.04 0.07 0.07
5.2: 1.00 0.00 0.06 0.05 0.05 0.10 0.10
5.4: 1.25 0.00 0.07 0.07 0.06 0.12 0.13
5.6: 1.14 0.00 0.06 0.07 0.06 0.11 0.13
5.8: 1.25 0.00 0.07 0.08 0.06 0.11 0.15
6.0: 1.18 0.00 0.05 0.09 0.06 0.07 0.16

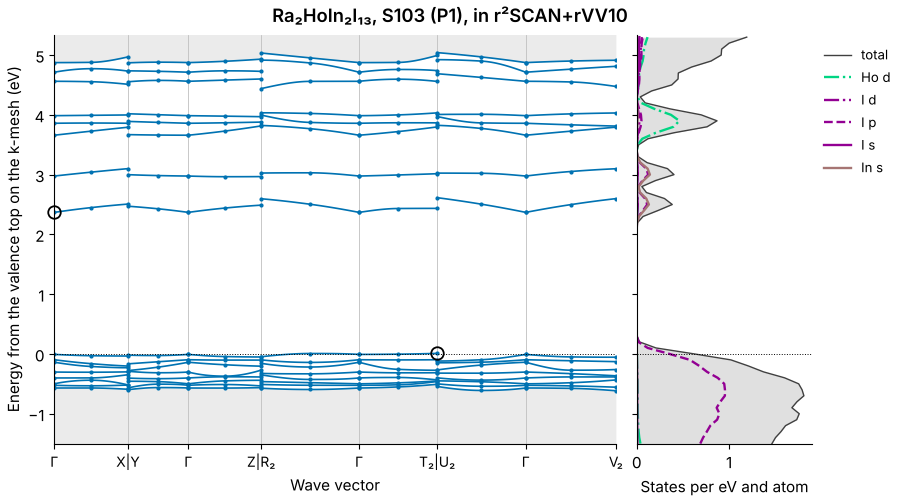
Bands and density of states of S103, in its cell of 18 atoms. The gap is 2.36 eV and indirect. The valence top lies at T₂ with most weight on I p, and the conduction bottom at Γ with most on In s. Dots are calculated levels and lines join them in order of energy; only 16 bands round the valence top were kept, and any others lie in the grey areas. Rings mark the band edges.

S129, an ordered state, has 36 atoms in the cell that was calculated.
Relaxed:
P1; a 8.461, b 13.860, c 14.102, α 86.9, β 89.9, γ 89.9
Ra 0.357 0.158 0.097
Ra 0.360 0.835 0.882
Ra 0.862 0.662 0.617
Ra 0.855 0.341 0.402
Ho 0.123 0.491 0.995
Ho 0.624 0.008 0.504
In 0.635 0.487 0.992
In 0.397 0.464 0.550
In 0.135 0.012 0.508
In 0.897 0.035 0.950
I 0.122 0.390 0.625
I 0.380 0.611 0.078
I 0.620 0.624 0.833
I 0.378 0.369 0.905
I 0.639 0.345 0.144
I 0.868 0.601 0.090
I 0.133 0.622 0.817
I 0.882 0.373 0.897
I 0.122 0.360 0.169
I 0.921 0.841 0.937
I 0.420 0.658 0.564
I 0.935 0.584 0.395
I 0.665 0.390 0.639
I 0.441 0.915 0.104
I 0.878 0.130 0.594
I 0.139 0.154 0.355
I 0.883 0.888 0.421
I 0.120 0.875 0.667
I 0.381 0.126 0.603
I 0.623 0.139 0.331
I 0.370 0.898 0.410
I 0.634 0.876 0.682
I 0.437 0.422 0.366
I 0.623 0.110 0.875
I 0.165 0.107 0.859
I 0.939 0.077 0.133
Ra has 7 to 9 I at 3.43–4.11 Å (uncounted ones from 4.13); Ho has 6 I at 2.97–3.06 Å; In has 4 or 6 I at 2.70–3.05 Å.
By those neighbours, the Ra polyhedra share corners and edges with one another and form sheets; no two Ho share an anion; no two In share an anion. All the bonds between cations and anions together form a three-dimensional network.
Volume 45.87 Å³/atom. Energy +17.8 meV/atom above DFT's lowest, where the learned potential had +10.8 above its own lowest of these.
On the final k-mesh, 3×2×2, the largest force is 0.041 eV/Å.
The gap is 1.69 eV, and direct.
The valence top lies at k = (0.000, 0.000, 0.000) in the calculated cell's axes, and is 98% I p. Its inverse masses along x, y and z are 0.37, 0.37 and 0.60 per electron mass.
The conduction bottom lies at k = (0.000, 0.000, 0.000) in the calculated cell's axes, and is 50% In s, 31% I p, 11% Ho d and 3% I d. Its inverse masses along x, y and z are 2.18, 0.49 and 0.71 per electron mass.
The relaxation and the bands in r²SCAN+rVV10 took 15104 s on 16 CPU cores (AMD EPYC).

S15, an ordered state, has 54 atoms in the cell that was calculated.
The relaxation didn't finish. Its last structure:
P1; a 11.222, b 14.209, c 16.737, α 83.1, β 89.9, γ 77.3
Ra 0.075 0.185 0.943
Ra 0.220 0.516 0.755
Ra 0.395 0.866 0.651
Ra 0.529 0.182 0.452
Ra 0.751 0.503 0.237
Ra 0.937 0.844 0.164
Ho 0.972 0.518 0.966
Ho 0.276 0.180 0.659
Ho 0.639 0.804 0.327
In 0.589 0.606 0.823
In 0.423 0.360 0.212
In 0.906 0.264 0.479
In 0.778 0.017 0.921
In 0.288 0.948 0.147
In 0.138 0.718 0.530
I 0.709 0.075 0.067
I 0.997 0.685 0.852
I 0.896 0.348 0.067
I 0.943 0.416 0.823
I 0.998 0.594 0.124
I 0.365 0.018 0.003
I 0.652 0.896 0.867
I 0.553 0.428 0.803
I 0.479 0.508 0.111
I 0.235 0.439 0.967
I 0.695 0.617 0.969
I 0.353 0.717 0.838
I 0.661 0.256 0.259
I 0.073 0.848 0.640
I 0.355 0.354 0.585
I 0.189 0.028 0.767
I 0.250 0.087 0.509
I 0.308 0.253 0.815
I 0.692 0.693 0.696
I 0.020 0.572 0.572
I 0.860 0.083 0.505
I 0.811 0.171 0.816
I 0.538 0.073 0.660
I 0.005 0.292 0.626
I 0.686 0.398 0.471
I 0.023 0.922 0.958
I 0.334 0.414 0.356
I 0.771 0.968 0.306
I 0.507 0.648 0.347
I 0.647 0.781 0.150
I 0.595 0.877 0.489
I 0.015 0.306 0.338
I 0.287 0.241 0.166
I 0.264 0.761 0.144
I 0.145 0.815 0.383
I 0.879 0.663 0.345
I 0.402 0.968 0.289
I 0.058 0.065 0.166
I 0.380 0.635 0.585
Ra has 8 or 9 I at 3.43–4.20 Å (uncounted ones from 4.28); Ho has 6 I at 2.91–3.13 Å; In has 4 I at 2.68–2.82 Å.
By those neighbours, the Ra polyhedra share corners, edges and faces with one another and form sheets; no two Ho share an anion; no two In share an anion. All the bonds between cations and anions together form a three-dimensional network.
Volume 47.84 Å³/atom. Energy +16.0 meV/atom above DFT's lowest, where the learned potential had +3.7 above its own lowest of these.
On the final k-mesh, 2×2×2, the largest force is 0.148 eV/Å.
The gap is 2.51 eV, and the smallest direct one 2.52 eV.
The valence top lies at k = (0.000, 0.500, 0.000) in the calculated cell's axes, and is 98% I p. Its inverse masses along x, y and z are 0.63, 0.16 and 0.07 per electron mass.
The conduction bottom lies at k = (0.000, 0.000, 0.000) in the calculated cell's axes, and is 47% In s, 38% I p, 6% I s and 4% Ho d. Its inverse masses along x, y and z are 0.64, 0.43 and 0.74 per electron mass.
The relaxation and the bands in r²SCAN+rVV10 took 15738 s on 16 CPU cores (AMD EPYC), not counting earlier runs of it.

S17, an ordered state of polymorph S1, has 36 atoms in the cell that was calculated.
Its relaxation, from the learned potential's structure, with the volume in Å³/atom, the pressure in GPa, the largest force in eV/Å and the energy in meV/atom above the last step's:
48.747 -0.56 0.374 +7.78
47.778 -0.32 0.372 +6.73
46.958 -0.19 0.247 +2.09
46.663 -0.01 0.166 +0.83
46.934 +0.12 0.217 +0.67
47.009 +0.02 0.130 -0.18
47.121 -0.06 0.170 -0.17
46.547 +0.01 0.192 +0.83
46.639 +0.03 0.209 +0.17
46.938 -0.05 0.223 -0.33
46.637 +0.03 0.161 -0.25
46.650 +0.01 0.149 -0.22
46.880 +0.01 0.203 +0.21
46.782 0.00 0.198 -0.22
46.938 -0.07 0.215 -0.84
46.005 +0.25 0.264 -0.05
46.771 -0.06 0.218 -0.60
46.938 -0.03 0.220 -0.33
46.005 +0.25 0.252 +0.47
46.829 -0.01 0.225 -0.18
46.687 +0.06 0.181 -0.55
46.761 -0.02 0.351 +1.00
46.814 +0.01 0.299 +0.82
47.320 -0.08 0.266 +0.19
46.836 -0.04 0.167 -0.16
46.949 -0.02 0.258 -0.14
47.085 -0.04 0.184 +0.18
46.980 -0.04 0.154 -0.26
46.945 -0.04 0.168 0.00
The relaxation didn't finish. Its last structure:
P1; a 11.298, b 11.367, c 15.863, α 92.5, β 109.8, γ 115.9
Ra 0.768 0.746 0.038
Ra 0.314 0.304 0.031
Ra 0.260 0.744 0.533
Ra 0.811 0.302 0.530
Ho 0.786 0.513 0.256
Ho 0.287 0.515 0.756
In 0.984 0.247 0.156
In 0.017 0.874 0.838
In 0.484 0.247 0.656
In 0.517 0.873 0.339
I 0.459 0.659 0.422
I 0.592 0.250 0.277
I 0.015 0.775 0.252
I 0.686 0.402 0.055
I 0.886 0.617 0.457
I 0.718 0.032 0.104
I 0.311 0.024 0.905
I 0.545 0.405 0.537
I 0.853 0.829 0.661
I 0.577 0.614 0.206
I 0.016 0.420 0.304
I 0.709 0.196 0.726
I 0.937 0.019 0.936
I 0.961 0.661 0.923
I 0.092 0.252 0.775
I 0.515 0.776 0.750
I 0.186 0.404 0.555
I 0.391 0.626 0.956
I 0.218 0.030 0.604
I 0.811 0.020 0.405
I 0.046 0.402 0.035
I 0.353 0.830 0.161
I 0.077 0.615 0.711
I 0.515 0.419 0.805
I 0.206 0.193 0.229
I 0.438 0.020 0.437
Ra has 7 to 9 I at 3.48–4.37 Å (uncounted ones from 4.26); Ho has 6 I at 2.94–3.10 Å; In has 4 I at 2.68–2.84 Å.
By those neighbours, the Ra polyhedra share corners and faces with one another and form sheets; no two Ho share an anion; no two In share an anion. All the bonds between cations and anions together form a three-dimensional network.

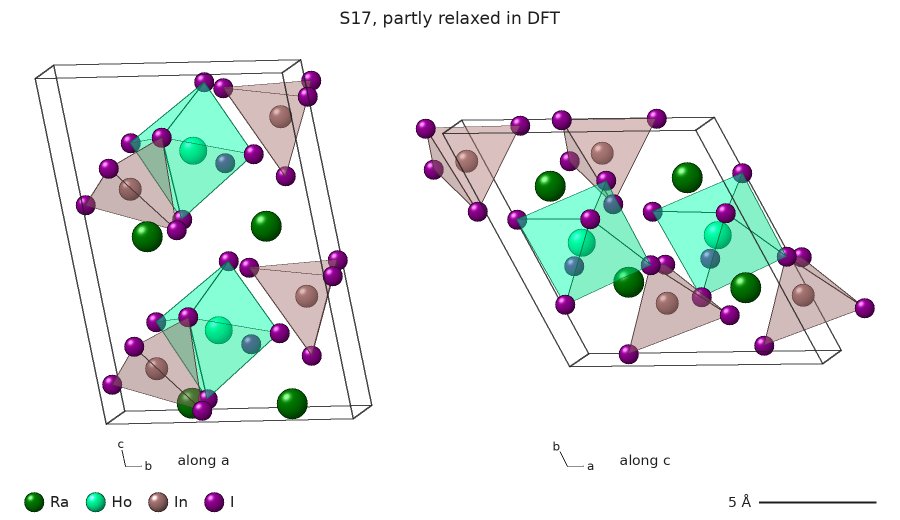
S17, partly relaxed in DFT, seen along a (left) and along c (right), with its conventional cell outlined. Polyhedra are drawn round Ho and In, and the bonds of Ra are left out.

Volume 46.69 Å³/atom. Energy +6.1 meV/atom above DFT's lowest, where the learned potential had +4.0 above its own lowest of these.
On the final k-mesh, 3×3×2, the largest force is 0.126 eV/Å.
The gap is 2.51 eV, and direct.
The valence top lies at k = (0.000, 0.000, 0.000) in the calculated cell's axes, and is 97% I p. Its inverse masses along x, y and z are 1.06, 0.43 and 0.46 per electron mass.
The conduction bottom lies at k = (0.000, 0.000, 0.000) in the calculated cell's axes, and is 46% In s, 39% I p and 7% I s. Its inverse masses along x, y and z are 1.06, 1.07 and 1.03 per electron mass.
The relaxation and the bands in r²SCAN+rVV10 took 13533 s on 16 CPU cores (AMD EPYC), not counting earlier runs of it.
The density of states per eV and atom, smeared by 0.1 eV, against the energy in eV from the valence top. An orbital's share counts only what lies in the atoms' spheres. Energies with no states are left out. Columns: total, In s, In p, I p, I d, Ho d, Ra d.
-5.2: 0.19 0.07 0.00 0.04 0.00 0.00 0.00
-5.0: 0.38 0.14 0.00 0.09 0.00 0.00 0.00
-4.8: 0.43 0.16 0.00 0.10 0.00 0.00 0.00
-4.6: 0.11 0.04 0.00 0.03 0.00 0.00 0.00
-3.2: 0.17 0.00 0.00 0.07 0.00 0.00 0.00
-3.0: 0.50 0.00 0.02 0.20 0.00 0.00 0.00
-2.8: 0.63 0.00 0.03 0.25 0.00 0.01 0.00
-2.6: 1.07 0.00 0.05 0.44 0.00 0.01 0.00
-2.4: 1.19 0.00 0.05 0.50 0.00 0.02 0.00
-2.2: 1.21 0.00 0.04 0.52 0.00 0.02 0.00
-2.0: 1.13 0.00 0.02 0.49 0.00 0.02 0.00
-1.8: 1.25 0.00 0.02 0.56 0.00 0.03 0.00
-1.6: 1.38 0.00 0.01 0.64 0.00 0.04 0.00
-1.4: 1.61 0.00 0.01 0.77 0.00 0.04 0.01
-1.2: 1.78 0.00 0.01 0.88 0.00 0.02 0.01
-1.0: 1.86 0.00 0.01 0.95 0.00 0.02 0.01
-0.8: 1.70 0.00 0.01 0.89 0.00 0.01 0.01
-0.6: 1.86 0.00 0.01 1.00 0.00 0.01 0.01
-0.4: 1.50 0.00 0.00 0.83 0.00 0.01 0.00
-0.2: 1.16 0.00 0.00 0.65 0.00 0.01 0.00
0.0: 0.54 0.00 0.00 0.30 0.00 0.00 0.00
0.2: 0.02 0.00 0.00 0.01 0.00 0.00 0.00
2.4: 0.04 0.01 0.00 0.01 0.00 0.00 0.00
2.6: 0.41 0.14 0.00 0.12 0.01 0.01 0.00
2.8: 0.30 0.11 0.00 0.09 0.01 0.00 0.00
3.0: 0.35 0.12 0.00 0.11 0.01 0.00 0.00
3.2: 0.01 0.00 0.00 0.00 0.00 0.00 0.00
3.6: 0.15 0.00 0.00 0.01 0.01 0.07 0.00
3.8: 0.66 0.01 0.01 0.04 0.02 0.32 0.01
4.0: 0.58 0.01 0.01 0.04 0.02 0.30 0.01
4.2: 0.28 0.00 0.00 0.01 0.01 0.15 0.00
4.4: 0.16 0.00 0.02 0.01 0.01 0.01 0.01
4.6: 0.36 0.00 0.04 0.02 0.02 0.02 0.02
4.8: 0.64 0.00 0.05 0.03 0.03 0.03 0.06
5.0: 0.96 0.00 0.06 0.05 0.04 0.05 0.10
5.2: 1.14 0.00 0.07 0.06 0.05 0.07 0.13
5.4: 1.15 0.00 0.06 0.07 0.05 0.08 0.13
5.6: 1.15 0.00 0.07 0.07 0.05 0.09 0.13
5.8: 1.15 0.00 0.06 0.08 0.06 0.10 0.14

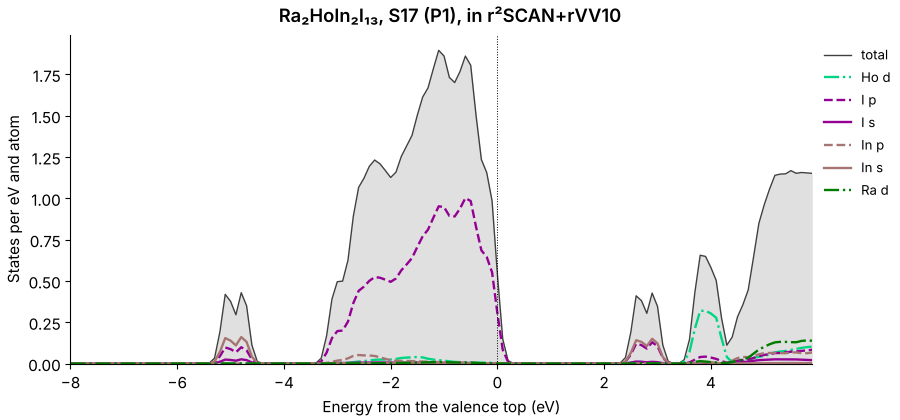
Density of states of S17, smeared by 0.1 eV. The gap on the k-mesh is 2.51 eV. The valence top has most weight on I p, and the conduction bottom on In s. No bands along a path were calculated for this cell of 36 atoms.

S18, an ordered state, has 36 atoms in the cell that was calculated.
Its relaxation, from the learned potential's structure, with the volume in Å³/atom, the pressure in GPa, the largest force in eV/Å and the energy in meV/atom above the last step's:
50.501 -0.54 0.511 +21.71
49.497 -0.34 0.557 +20.98
48.518 -0.26 0.468 +15.98
47.790 -0.06 0.219 +10.72
47.692 +0.04 0.199 +8.51
47.520 +0.07 0.168 +6.95
47.176 +0.05 0.140 +5.67
46.951 +0.04 0.103 +4.86
47.254 -0.09 0.173 +5.01
47.304 -0.06 0.158 +5.27
47.059 -0.07 0.136 +4.56
47.016 -0.03 0.134 +4.71
47.154 -0.01 0.130 +4.55
46.923 +0.04 0.266 +5.25
46.838 -0.05 0.105 +4.46
46.944 -0.02 0.100 +4.15
47.095 0.00 0.084 +4.09
47.128 0.00 0.124 +4.47
46.963 -0.07 0.181 +4.10
47.031 -0.03 0.121 +3.90
47.024 -0.01 0.094 +3.89
47.062 -0.03 0.127 +4.12
47.050 -0.06 0.147 +3.64
47.055 -0.03 0.147 +3.70
46.977 -0.03 0.089 +3.35
47.028 -0.05 0.145 +2.97
47.030 -0.06 0.209 +2.59
47.038 -0.06 0.235 +2.14
47.063 -0.07 0.239 +1.72
47.035 +0.03 0.296 +2.01
46.886 +0.01 0.246 +1.22
47.097 -0.01 0.100 +1.05
47.095 -0.04 0.171 +0.70
47.050 +0.02 0.172 +0.69
46.990 -0.01 0.096 +0.40
47.102 -0.01 0.180 +0.46
47.160 -0.03 0.053 +0.22
47.062 +0.02 0.257 +0.42
47.087 0.00 0.040 +0.09
47.100 -0.01 0.094 +0.08
47.113 +0.03 0.055 0.00
The relaxation didn't finish. Its last structure:
P1; a 11.356, b 11.378, c 14.481, α 102.2, β 105.2, γ 101.9
Ra 0.366 0.315 0.621
Ra 0.066 0.038 0.795
Ra 0.825 0.783 0.052
Ra 0.627 0.588 0.319
Ho 0.008 0.995 0.467
Ho 0.452 0.493 0.986
In 0.693 0.242 0.430
In 0.931 0.219 0.069
In 0.157 0.726 0.939
In 0.455 0.728 0.574
I 0.233 0.579 0.578
I 0.833 0.855 0.558
I 0.176 0.132 0.377
I 0.033 0.229 0.622
I 0.935 0.757 0.305
I 0.630 0.183 0.588
I 0.903 0.268 0.887
I 0.870 0.465 0.472
I 0.028 0.398 0.242
I 0.229 0.957 0.606
I 0.772 0.046 0.337
I 0.919 0.719 0.817
I 0.585 0.541 0.555
I 0.703 0.056 0.045
I 0.320 0.418 0.120
I 0.563 0.590 0.839
I 0.533 0.755 0.122
I 0.391 0.235 0.851
I 0.134 0.714 0.118
I 0.420 0.777 0.393
I 0.324 0.918 0.919
I 0.592 0.916 0.740
I 0.701 0.463 0.089
I 0.196 0.507 0.847
I 0.495 0.245 0.279
I 0.084 0.053 0.061
Ra has 8 or 9 I at 3.54–3.99 Å; Ho has 6 I at 2.91–3.11 Å; In has 4 I at 2.67–2.82 Å.
By those neighbours, the Ra polyhedra share corners, edges and faces with one another and form sheets; no two Ho share an anion; no two In share an anion. All the bonds between cations and anions together form a three-dimensional network.

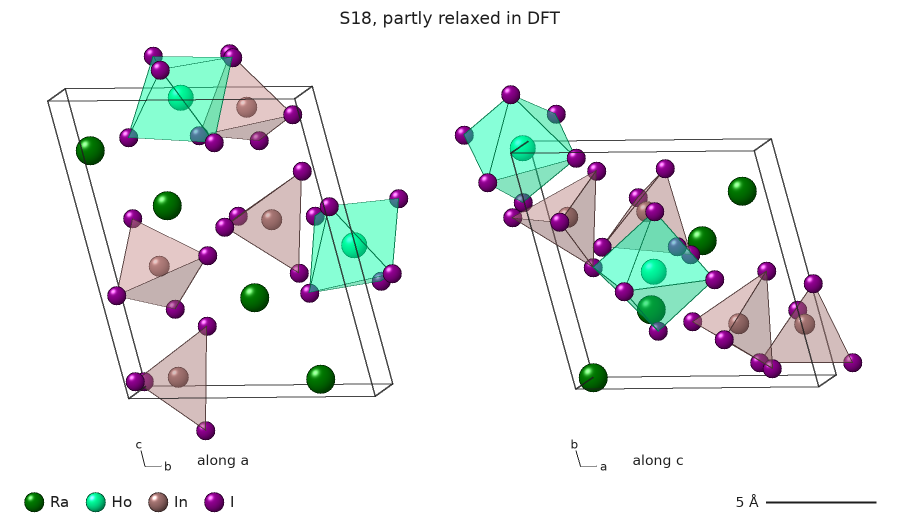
S18, partly relaxed in DFT, seen along a (left) and along c (right), with its conventional cell outlined. Polyhedra are drawn round Ho and In, and the bonds of Ra are left out.

Volume 47.11 Å³/atom. Energy +0.4 meV/atom above DFT's lowest, where the learned potential had +4.3 above its own lowest of these.
On the final k-mesh, 2×2×2, the largest force is 0.065 eV/Å.
The gap is 2.55 eV, and direct.
The valence top lies at k = (0.000, 0.000, 0.000) in the calculated cell's axes, and is 95% I p. Its inverse masses along x, y and z are 1.09, 0.23 and 0.10 per electron mass.
The conduction bottom lies at k = (0.000, 0.000, 0.000) in the calculated cell's axes, and is 48% In s, 39% I p and 6% I s. Its inverse masses along x, y and z are 0.88, 1.23 and 0.60 per electron mass.
The relaxation and the bands in r²SCAN+rVV10 took 28557 s on 16 CPU cores (AMD EPYC).
The density of states per eV and atom, smeared by 0.1 eV, against the energy in eV from the valence top. An orbital's share counts only what lies in the atoms' spheres. Energies with no states are left out. Columns: total, In s, In p, I p, I d, Ho d, Ra d.
-5.4: 0.03 0.01 0.00 0.01 0.00 0.00 0.00
-5.2: 0.23 0.09 0.00 0.05 0.00 0.00 0.00
-5.0: 0.27 0.10 0.00 0.06 0.00 0.00 0.00
-4.8: 0.47 0.18 0.00 0.11 0.00 0.00 0.00
-4.6: 0.12 0.04 0.00 0.03 0.00 0.00 0.00
-3.4: 0.01 0.00 0.00 0.00 0.00 0.00 0.00
-3.2: 0.21 0.00 0.01 0.08 0.00 0.00 0.00
-3.0: 0.47 0.00 0.02 0.19 0.00 0.00 0.00
-2.8: 0.68 0.00 0.04 0.28 0.00 0.01 0.00
-2.6: 0.95 0.00 0.04 0.39 0.00 0.01 0.00
-2.4: 1.26 0.00 0.05 0.53 0.00 0.02 0.00
-2.2: 1.16 0.00 0.04 0.50 0.00 0.02 0.00
-2.0: 1.14 0.00 0.02 0.50 0.00 0.03 0.00
-1.8: 1.34 0.00 0.02 0.60 0.00 0.03 0.00
-1.6: 1.46 0.00 0.01 0.68 0.00 0.04 0.00
-1.4: 1.64 0.00 0.01 0.78 0.00 0.04 0.01
-1.2: 1.74 0.00 0.01 0.86 0.00 0.02 0.01
-1.0: 1.87 0.00 0.01 0.95 0.00 0.01 0.01
-0.8: 1.77 0.00 0.01 0.93 0.00 0.01 0.01
-0.6: 1.81 0.00 0.00 0.97 0.00 0.01 0.01
-0.4: 1.48 0.00 0.00 0.82 0.00 0.01 0.00
-0.2: 1.01 0.00 0.00 0.56 0.00 0.00 0.00
0.0: 0.54 0.00 0.00 0.30 0.00 0.00 0.00
0.2: 0.03 0.00 0.00 0.01 0.00 0.00 0.00
2.4: 0.02 0.01 0.00 0.01 0.00 0.00 0.00
2.6: 0.23 0.08 0.00 0.07 0.01 0.01 0.00
2.8: 0.49 0.17 0.00 0.15 0.01 0.01 0.00
3.0: 0.35 0.13 0.00 0.11 0.01 0.00 0.00
3.2: 0.02 0.01 0.00 0.01 0.00 0.00 0.00
3.6: 0.18 0.00 0.00 0.01 0.01 0.09 0.00
3.8: 0.66 0.01 0.01 0.04 0.02 0.33 0.01
4.0: 0.60 0.01 0.01 0.04 0.02 0.32 0.01
4.2: 0.23 0.00 0.00 0.01 0.01 0.13 0.00
4.4: 0.09 0.00 0.01 0.00 0.00 0.00 0.01
4.6: 0.43 0.00 0.04 0.02 0.02 0.01 0.04
4.8: 0.58 0.00 0.05 0.03 0.03 0.03 0.05
5.0: 0.96 0.00 0.07 0.05 0.04 0.05 0.10
5.2: 1.18 0.00 0.07 0.06 0.05 0.07 0.12
5.4: 1.23 0.00 0.06 0.07 0.06 0.10 0.14
5.6: 1.21 0.00 0.06 0.08 0.06 0.10 0.14
5.8: 1.20 0.00 0.07 0.08 0.06 0.10 0.14

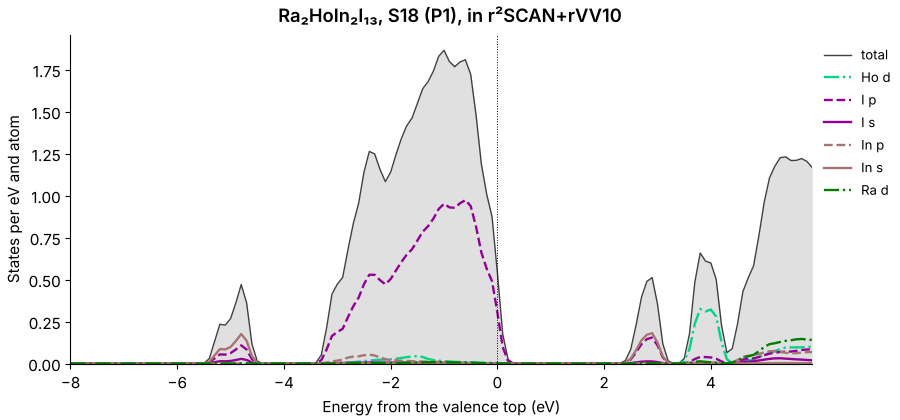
Density of states of S18, smeared by 0.1 eV. The gap on the k-mesh is 2.55 eV. The valence top has most weight on I p, and the conduction bottom on In s. No bands along a path were calculated for this cell of 36 atoms.

S2, an ordered state, has 36 atoms in the cell that was calculated.
Its relaxation, from the learned potential's structure, with the volume in Å³/atom, the pressure in GPa, the largest force in eV/Å and the energy in meV/atom above the last step's:
48.817 -0.55 0.426 +13.67
47.847 -0.33 0.509 +13.34
46.923 -0.11 0.283 +7.44
46.826 -0.05 0.198 +4.01
46.841 +0.07 0.208 +2.83
46.799 +0.01 0.280 +2.32
46.280 +0.05 0.255 +2.08
46.219 -0.04 0.239 +2.44
46.618 -0.06 0.311 +2.41
46.470 +0.02 0.216 +1.72
46.473 -0.01 0.259 +2.49
46.234 -0.02 0.166 +1.21
46.473 0.00 0.214 +1.64
46.420 +0.03 0.195 +1.71
46.566 -0.02 0.175 +1.03
46.313 -0.02 0.196 +0.64
46.159 +0.07 0.173 +0.76
46.352 -0.02 0.178 +0.93
46.469 -0.01 0.156 +0.66
46.297 +0.01 0.118 +0.58
46.314 0.00 0.112 +0.58
46.465 +0.07 0.142 +1.03
46.446 -0.05 0.148 +0.50
46.502 -0.04 0.126 +0.22
46.146 +0.07 0.111 +0.42
46.381 -0.02 0.095 +0.12
46.305 -0.01 0.096 +0.09
46.288 +0.01 0.050 -0.07
46.288 -0.01 0.049 -0.07
45.368 +0.27 0.086 +0.90
46.303 -0.01 0.288 +2.42
46.367 -0.03 0.074 -0.05
46.347 0.00 0.116 +0.22
46.324 -0.02 0.094 +0.11
46.302 -0.01 0.079 -0.03
46.383 +0.01 0.069 -0.05
46.432 -0.04 0.062 0.00
The relaxation didn't finish. Its last structure:
P1; a 11.049, b 11.073, c 15.687, α 74.1, β 74.2, γ 66.7
Ra 0.209 0.814 0.063
Ra 0.692 0.283 0.030
Ra 0.246 0.730 0.529
Ra 0.776 0.248 0.563
Ho 0.520 0.505 0.259
Ho 0.466 0.559 0.758
In 0.763 0.812 0.145
In 0.106 0.181 0.823
In 0.774 0.801 0.645
In 0.142 0.146 0.323
I 0.351 0.016 0.416
I 0.797 0.331 0.215
I 0.244 0.716 0.293
I 0.562 0.647 0.066
I 0.473 0.399 0.456
I 0.987 0.625 0.073
I 0.977 0.388 0.915
I 0.587 0.025 0.573
I 0.092 0.235 0.645
I 0.413 0.331 0.212
I 0.633 0.697 0.303
I 0.927 0.901 0.701
I 0.970 0.004 0.918
I 0.349 0.045 0.878
I 0.676 0.283 0.794
I 0.292 0.837 0.716
I 0.608 0.602 0.565
I 0.360 0.512 0.955
I 0.962 0.635 0.534
I 0.008 0.388 0.378
I 0.596 0.999 0.034
I 0.196 0.133 0.145
I 0.290 0.452 0.714
I 0.659 0.672 0.803
I 0.863 0.965 0.201
I 0.966 0.009 0.418
Ra has 8 or 9 I at 3.54–4.01 Å; Ho has 6 I at 2.91–3.17 Å; In has 4 I at 2.72–2.80 Å.
By those neighbours, the Ra polyhedra share corners and edges with one another and form sheets; no two Ho share an anion; no two In share an anion. All the bonds between cations and anions together form a three-dimensional network.

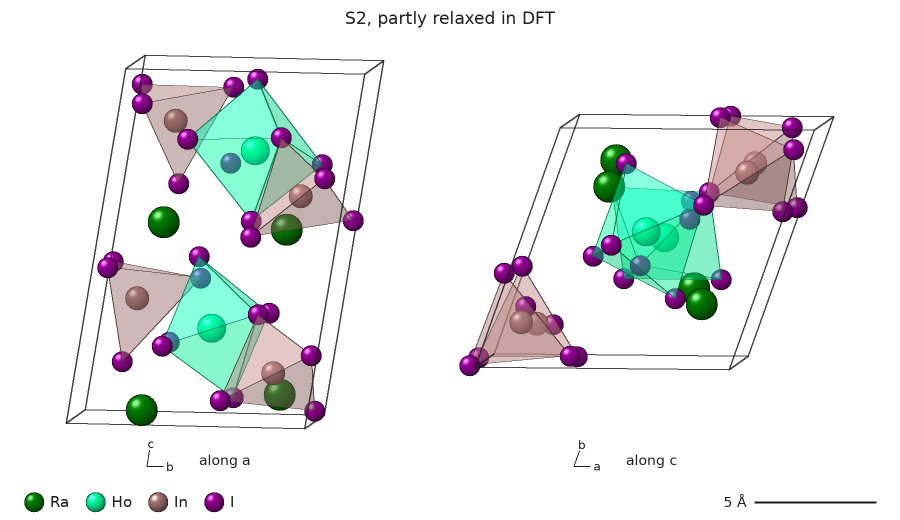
S2, partly relaxed in DFT, seen along a (left) and along c (right), with its conventional cell outlined. Polyhedra are drawn round Ho and In, and the bonds of Ra are left out.

Volume 46.29 Å³/atom. Energy +0.8 meV/atom above DFT's lowest, where the learned potential had 0.0 above its own lowest of these.
On the final k-mesh, 3×3×2, the largest force is 0.048 eV/Å.
The gap is 2.52 eV, and direct.
The valence top lies at k = (0.000, 0.000, 0.000) in the calculated cell's axes, and is 97% I p. Its inverse masses along x, y and z are 0.89, 0.17 and 0.23 per electron mass.
The conduction bottom lies at k = (0.000, 0.000, 0.000) in the calculated cell's axes, and is 48% In s, 38% I p and 8% I s. Its inverse masses along x, y and z are 0.98, 1.19 and 1.06 per electron mass.
The relaxation and the bands in r²SCAN+rVV10 took 8569 s on 16 CPU cores (AMD EPYC), not counting earlier runs of it.
The density of states per eV and atom, smeared by 0.1 eV, against the energy in eV from the valence top. An orbital's share counts only what lies in the atoms' spheres. Energies with no states are left out. Columns: total, In s, In p, I p, I d, Ho d, Ra d.
-5.2: 0.15 0.05 0.00 0.03 0.00 0.00 0.00
-5.0: 0.60 0.22 0.00 0.14 0.00 0.00 0.00
-4.8: 0.35 0.13 0.00 0.08 0.00 0.00 0.00
-4.6: 0.01 0.00 0.00 0.00 0.00 0.00 0.00
-3.2: 0.08 0.00 0.00 0.03 0.00 0.00 0.00
-3.0: 0.56 0.00 0.02 0.22 0.00 0.00 0.00
-2.8: 0.78 0.00 0.04 0.32 0.00 0.00 0.00
-2.6: 1.19 0.00 0.06 0.49 0.00 0.01 0.00
-2.4: 1.12 0.00 0.05 0.47 0.00 0.01 0.00
-2.2: 0.99 0.00 0.03 0.43 0.00 0.02 0.00
-2.0: 1.11 0.00 0.01 0.49 0.00 0.03 0.00
-1.8: 1.33 0.00 0.01 0.60 0.00 0.03 0.00
-1.6: 1.49 0.00 0.01 0.69 0.00 0.04 0.01
-1.4: 1.62 0.00 0.01 0.78 0.00 0.03 0.01
-1.2: 1.74 0.00 0.01 0.86 0.00 0.03 0.01
-1.0: 1.91 0.00 0.01 0.97 0.00 0.02 0.01
-0.8: 1.78 0.00 0.01 0.94 0.00 0.01 0.01
-0.6: 1.65 0.00 0.01 0.89 0.00 0.01 0.01
-0.4: 1.48 0.00 0.00 0.81 0.00 0.01 0.00
-0.2: 1.18 0.00 0.00 0.66 0.00 0.01 0.00
0.0: 0.52 0.00 0.00 0.29 0.00 0.00 0.00
0.2: 0.02 0.00 0.00 0.01 0.00 0.00 0.00
2.4: 0.05 0.02 0.00 0.01 0.00 0.00 0.00
2.6: 0.48 0.17 0.00 0.14 0.01 0.01 0.00
2.8: 0.51 0.18 0.00 0.16 0.01 0.01 0.00
3.0: 0.08 0.03 0.00 0.03 0.00 0.00 0.00
3.6: 0.03 0.00 0.00 0.00 0.00 0.02 0.00
3.8: 0.47 0.00 0.00 0.03 0.02 0.23 0.01
4.0: 0.70 0.01 0.01 0.04 0.02 0.36 0.01
4.2: 0.45 0.00 0.00 0.03 0.01 0.25 0.00
4.4: 0.04 0.00 0.00 0.00 0.00 0.01 0.00
4.6: 0.36 0.00 0.03 0.02 0.02 0.02 0.03
4.8: 0.84 0.00 0.07 0.04 0.04 0.05 0.08
5.0: 1.01 0.00 0.08 0.05 0.04 0.05 0.09
5.2: 1.05 0.00 0.08 0.06 0.05 0.05 0.10
5.4: 1.10 0.00 0.07 0.06 0.05 0.07 0.12
5.6: 1.23 0.00 0.07 0.08 0.06 0.11 0.14
5.8: 1.15 0.00 0.07 0.08 0.06 0.12 0.13

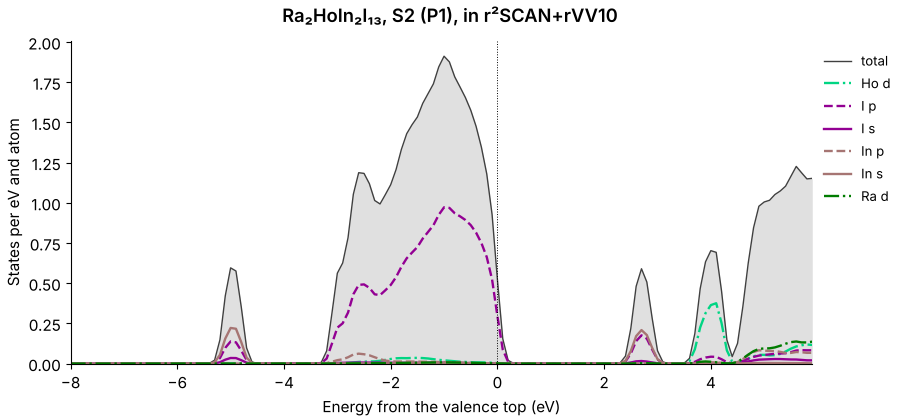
Density of states of S2, smeared by 0.1 eV. The gap on the k-mesh is 2.52 eV. The valence top has most weight on I p, and the conduction bottom on In s. No bands along a path were calculated for this cell of 36 atoms.

S21, an ordered state, has 36 atoms in the cell that was calculated.
The relaxation didn't finish. Its last structure:
P1; a 8.326, b 14.245, c 15.588, α 113.0, β 92.5, γ 94.0
Ra 0.207 0.570 0.118
Ra 0.727 0.339 0.842
Ra 0.215 0.085 0.601
Ra 0.719 0.822 0.357
Ho 0.235 0.462 0.759
Ho 0.699 0.446 0.200
In 0.543 0.674 0.694
In 0.213 0.944 0.259
In 0.721 0.964 0.700
In 0.390 0.234 0.264
I 0.447 0.813 0.149
I 0.010 0.575 0.899
I 0.205 0.603 0.656
I 0.729 0.304 0.302
I 0.925 0.334 0.058
I 0.471 0.585 0.320
I 0.966 0.595 0.316
I 0.533 0.610 0.853
I 0.722 0.543 0.570
I 0.294 0.358 0.890
I 0.955 0.790 0.156
I 0.400 0.297 0.105
I 0.639 0.548 0.068
I 0.462 0.322 0.638
I 0.982 0.061 0.383
I 0.189 0.057 0.135
I 0.745 0.850 0.823
I 0.955 0.848 0.576
I 0.487 0.094 0.810
I 0.979 0.117 0.803
I 0.474 0.104 0.364
I 0.211 0.364 0.388
I 0.275 0.853 0.394
I 0.969 0.310 0.643
I 0.460 0.803 0.594
I 0.655 0.053 0.564
Ra has 8 or 9 I at 3.65–4.24 Å; Ho has 6 I at 2.95–3.06 Å; In has 5 or 6 I at 2.69–2.96 Å.
By those neighbours, the Ra polyhedra share edges with one another and form sheets; no two Ho share an anion; the In polyhedra share edges with one another and form isolated groups. All the bonds between cations and anions together form a three-dimensional network.
Volume 47.01 Å³/atom. Energy +15.2 meV/atom above DFT's lowest, where the learned potential had +5.6 above its own lowest of these.
On the final k-mesh, 3×2×2, the largest force is 0.049 eV/Å.
The gap is 2.03 eV, and the smallest direct one 2.08 eV.
The valence top lies at k = (0.000, 0.000, 0.500) in the calculated cell's axes, and is 97% I p. Its inverse masses along x, y and z are 0.61, 0.68 and 0.20 per electron mass.
The conduction bottom lies at k = (0.000, 0.500, 0.500) in the calculated cell's axes, and is 51% In s, 39% I p and 4% I d. Its inverse masses along x, y and z are 0.54, 0.57 and 0.08 per electron mass.
The relaxation and the bands in r²SCAN+rVV10 took 20097 s on 16 CPU cores (AMD EPYC).

S6, an ordered state, has 54 atoms in the cell that was calculated.
Its relaxation, from the learned potential's structure, with the volume in Å³/atom, the pressure in GPa, the largest force in eV/Å and the energy in meV/atom above the last step's:
49.428 -0.57 0.458 +12.55
48.446 -0.30 0.534 +11.90
47.999 -0.27 0.388 +6.99
47.633 -0.17 0.277 +3.27
47.168 +0.02 0.232 +1.76
47.299 +0.06 0.185 +0.97
47.518 +0.01 0.201 +0.84
47.273 -0.10 0.201 +0.58
47.296 -0.15 0.192 +0.26
47.422 -0.02 0.177 +0.30
47.271 +0.01 0.224 +0.33
47.264 -0.06 0.218 +0.11
46.986 -0.03 0.173 +0.35
47.322 -0.04 0.172 -0.14
47.381 -0.06 0.166 -0.26
47.194 -0.05 0.110 -0.50
46.962 0.00 0.196 +0.16
47.185 -0.06 0.123 -0.38
47.205 +0.01 0.154 -0.49
47.249 -0.05 0.156 -0.22
47.223 -0.03 0.160 -0.34
47.194 -0.06 0.102 -0.50
46.256 +0.24 0.152 +0.18
47.100 -0.02 0.204 -0.25
46.986 -0.01 0.173 -0.33
46.849 +0.04 0.300 0.00
46.750 +0.03 0.168 -0.14
46.932 +0.01 0.156 -0.21
46.876 +0.03 0.229 0.00
46.798 +0.01 0.154 0.00
The relaxation didn't finish. Its last structure:
P1; a 11.354, b 11.385, c 20.175, α 90.9, β 93.7, γ 101.5
Ra 0.140 0.125 0.408
Ra 0.816 0.806 0.546
Ra 0.482 0.453 0.704
Ra 0.196 0.174 0.885
Ra 0.845 0.807 0.086
Ra 0.488 0.462 0.200
Ho 0.814 0.841 0.325
Ho 0.136 0.186 0.659
Ho 0.530 0.529 0.982
In 0.515 0.098 0.290
In 0.939 0.231 0.058
In 0.852 0.434 0.634
In 0.250 0.550 0.384
In 0.228 0.792 0.957
In 0.581 0.885 0.719
I 0.025 0.404 0.385
I 0.627 0.691 0.399
I 0.987 0.003 0.244
I 0.814 0.043 0.422
I 0.808 0.634 0.232
I 0.416 0.007 0.403
I 0.613 0.996 0.599
I 0.694 0.297 0.289
I 0.023 0.367 0.168
I 0.017 0.779 0.406
I 0.603 0.907 0.239
I 0.659 0.471 0.550
I 0.391 0.374 0.372
I 0.361 0.731 0.699
I 0.957 0.064 0.746
I 0.292 0.325 0.560
I 0.168 0.401 0.752
I 0.126 0.977 0.565
I 0.765 0.355 0.750
I 0.953 0.330 0.935
I 0.025 0.633 0.624
I 0.318 0.682 0.497
I 0.347 0.120 0.731
I 0.924 0.247 0.570
I 0.076 0.844 0.857
I 0.735 0.719 0.716
I 0.720 0.079 0.069
I 0.317 0.371 0.041
I 0.734 0.691 0.926
I 0.511 0.710 0.088
I 0.507 0.345 0.873
I 0.113 0.677 0.060
I 0.277 0.655 0.263
I 0.390 0.001 0.983
I 0.625 0.006 0.835
I 0.698 0.432 0.072
I 0.345 0.632 0.894
I 0.346 0.141 0.196
I 0.079 0.054 0.045
Ra has 7 to 9 I at 3.52–3.93 Å; Ho has 6 I at 2.91–3.11 Å; In has 4 I at 2.67–2.83 Å.
By those neighbours, the Ra polyhedra share corners, edges and faces with one another and form sheets; no two Ho share an anion; no two In share an anion. All the bonds between cations and anions together form a three-dimensional network.

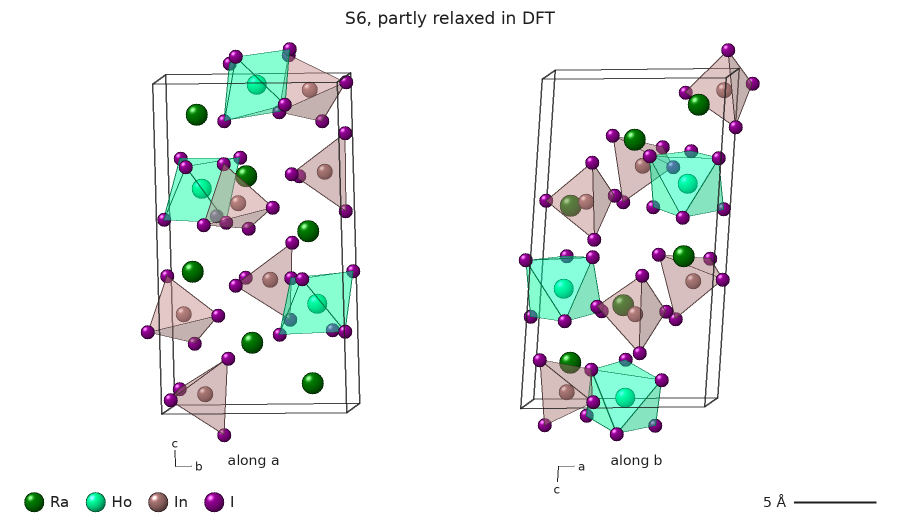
S6, partly relaxed in DFT, seen along a (left) and along b (right), with its conventional cell outlined. Polyhedra are drawn round Ho and In, and the bonds of Ra are left out.

Volume 47.19 Å³/atom. Energy +3.1 meV/atom above DFT's lowest, where the learned potential had +1.6 above its own lowest of these.
On the final k-mesh, 2×2×1, the largest force is 0.131 eV/Å.
The gap is 2.55 eV, and direct to within 0.005 eV.
The valence top lies at k = (0.500, 0.000, 0.000) in the calculated cell's axes, and is 97% I p. Its inverse masses along x, y and z are 0.36, 0.24 and 0.39 per electron mass.
The conduction bottom lies at k = (0.000, 0.000, 0.000) in the calculated cell's axes, and is 47% In s, 39% I p and 7% I s. Its inverse masses along x, y and z are 0.89, 1.24 and 0.62 per electron mass.
The relaxation and the bands in r²SCAN+rVV10 took 17065 s on 16 CPU cores (AMD EPYC), not counting earlier runs of it.
The density of states per eV and atom, smeared by 0.1 eV, against the energy in eV from the valence top. An orbital's share counts only what lies in the atoms' spheres. Energies with no states are left out. Columns: total, In s, In p, I p, I d, Ho d, Ra d.
-5.4: 0.01 0.01 0.00 0.00 0.00 0.00 0.00
-5.2: 0.21 0.08 0.00 0.05 0.00 0.00 0.00
-5.0: 0.28 0.10 0.00 0.06 0.00 0.00 0.00
-4.8: 0.45 0.17 0.00 0.10 0.00 0.00 0.00
-4.6: 0.16 0.06 0.00 0.04 0.00 0.00 0.00
-3.2: 0.15 0.00 0.00 0.06 0.00 0.00 0.00
-3.0: 0.47 0.00 0.02 0.19 0.00 0.00 0.00
-2.8: 0.60 0.00 0.03 0.25 0.00 0.00 0.00
-2.6: 0.97 0.00 0.05 0.40 0.00 0.01 0.00
-2.4: 1.21 0.00 0.05 0.51 0.00 0.02 0.00
-2.2: 1.17 0.00 0.04 0.50 0.00 0.02 0.00
-2.0: 1.17 0.00 0.02 0.51 0.00 0.03 0.00
-1.8: 1.29 0.00 0.02 0.58 0.00 0.03 0.00
-1.6: 1.40 0.00 0.01 0.65 0.00 0.04 0.00
-1.4: 1.65 0.00 0.01 0.79 0.00 0.04 0.01
-1.2: 1.73 0.00 0.01 0.85 0.00 0.02 0.01
-1.0: 1.88 0.00 0.01 0.96 0.00 0.02 0.01
-0.8: 1.81 0.00 0.01 0.95 0.00 0.01 0.01
-0.6: 1.76 0.00 0.01 0.94 0.00 0.01 0.01
-0.4: 1.48 0.00 0.00 0.81 0.00 0.01 0.00
-0.2: 1.18 0.00 0.00 0.66 0.00 0.01 0.00
0.0: 0.60 0.00 0.00 0.34 0.00 0.00 0.00
0.2: 0.03 0.00 0.00 0.02 0.00 0.00 0.00
2.4: 0.02 0.01 0.00 0.01 0.00 0.00 0.00
2.6: 0.26 0.09 0.00 0.07 0.01 0.01 0.00
2.8: 0.46 0.16 0.00 0.14 0.01 0.01 0.00
3.0: 0.36 0.13 0.00 0.11 0.01 0.00 0.00
3.2: 0.02 0.01 0.00 0.01 0.00 0.00 0.00
3.6: 0.13 0.00 0.00 0.01 0.00 0.06 0.00
3.8: 0.60 0.01 0.01 0.04 0.02 0.29 0.01
4.0: 0.58 0.01 0.01 0.04 0.02 0.30 0.01
4.2: 0.34 0.00 0.00 0.02 0.01 0.19 0.00
4.4: 0.09 0.00 0.01 0.00 0.00 0.01 0.00
4.6: 0.34 0.00 0.03 0.02 0.02 0.01 0.03
4.8: 0.63 0.00 0.05 0.03 0.03 0.03 0.06
5.0: 0.97 0.00 0.07 0.05 0.04 0.05 0.10
5.2: 1.15 0.00 0.07 0.06 0.05 0.05 0.13
5.4: 1.18 0.00 0.06 0.07 0.05 0.08 0.13
5.6: 1.20 0.00 0.06 0.07 0.06 0.10 0.14
5.8: 1.10 0.00 0.06 0.08 0.05 0.09 0.14

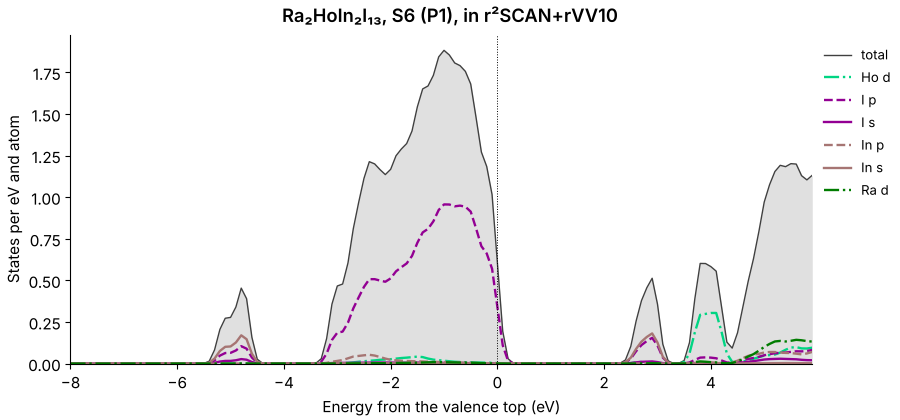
Density of states of S6, smeared by 0.1 eV. The gap on the k-mesh is 2.55 eV. The valence top has most weight on I p, and the conduction bottom on In s. No bands along a path were calculated for this cell of 54 atoms.

S8, an ordered state, has 36 atoms in the cell that was calculated.
Its relaxation, from the learned potential's structure, with the volume in Å³/atom, the pressure in GPa, the largest force in eV/Å and the energy in meV/atom above the last step's:
50.477 -0.54 0.490 +13.55
49.474 -0.35 0.524 +12.78
48.517 -0.23 0.376 +7.95
48.081 -0.05 0.245 +4.43
47.975 +0.03 0.142 +3.69
47.943 +0.04 0.188 +3.07
47.800 -0.03 0.182 +3.02
47.337 -0.10 0.314 +3.52
47.782 -0.01 0.140 +1.67
47.784 -0.06 0.208 +1.10
47.569 -0.05 0.222 +0.76
47.584 -0.05 0.111 +0.52
47.678 -0.03 0.138 +0.15
47.647 -0.03 0.188 +0.57
47.512 +0.05 0.208 +0.29
47.711 -0.01 0.189 +0.32
47.647 -0.06 0.145 -0.21
47.538 +0.02 0.246 -0.10
47.413 -0.02 0.182 -0.16
47.501 +0.03 0.209 -0.27
47.499 0.00 0.085 -0.23
47.570 -0.02 0.068 -0.24
47.624 -0.06 0.234 -0.21
47.528 -0.01 0.067 -0.28
47.632 -0.04 0.089 -0.30
47.632 -0.07 0.103 -4.05
46.686 +0.17 0.130 -3.58
47.306 -0.03 0.097 -4.00
47.201 +0.04 0.113 -3.99
47.417 +0.04 0.250 -3.16
47.678 -0.04 0.153 -3.61
47.401 +0.02 0.211 -3.62
47.632 -0.05 0.090 -0.30
46.686 +0.20 0.115 +0.39
47.146 -0.19 0.389 +1.97
46.981 +0.06 0.092 +0.06
47.187 +0.06 0.087 -0.12
47.317 +0.06 0.085 -0.21
47.270 +0.05 0.080 -0.20
47.358 +0.02 0.077 -0.31
47.367 +0.03 0.149 0.00
The relaxation didn't finish. Its last structure:
P1; a 11.172, b 11.598, c 14.390, α 102.3, β 103.9, γ 101.6
Ra 0.853 0.825 0.135
Ra 0.659 0.665 0.417
Ra 0.419 0.439 0.661
Ra 0.168 0.126 0.822
Ho 0.012 0.969 0.465
Ho 0.503 0.451 0.981
In 0.301 0.731 0.517
In 0.634 0.315 0.464
In 0.876 0.248 0.038
In 0.228 0.875 0.034
I 0.424 0.997 0.197
I 0.909 0.884 0.625
I 0.128 0.036 0.316
I 0.959 0.704 0.351
I 0.084 0.224 0.597
I 0.692 0.052 0.038
I 0.301 0.863 0.863
I 0.337 0.724 0.337
I 0.564 0.124 0.534
I 0.756 0.968 0.355
I 0.273 0.960 0.599
I 0.542 0.756 0.643
I 0.408 0.389 0.401
I 0.762 0.512 0.631
I 0.376 0.274 0.066
I 0.642 0.637 0.890
I 0.501 0.244 0.812
I 0.547 0.663 0.155
I 0.144 0.547 0.551
I 0.749 0.349 0.325
I 0.893 0.243 0.850
I 0.087 0.664 0.053
I 0.260 0.474 0.857
I 0.774 0.452 0.088
I 0.086 0.336 0.195
I 0.023 0.982 0.986
Ra has 8 or 9 I at 3.55–4.10 Å; Ho has 6 I at 2.92–3.11 Å; In has 4 I at 2.67–2.86 Å.
By those neighbours, the Ra polyhedra share corners and faces with one another and form sheets; no two Ho share an anion; no two In share an anion. All the bonds between cations and anions together form a three-dimensional network.

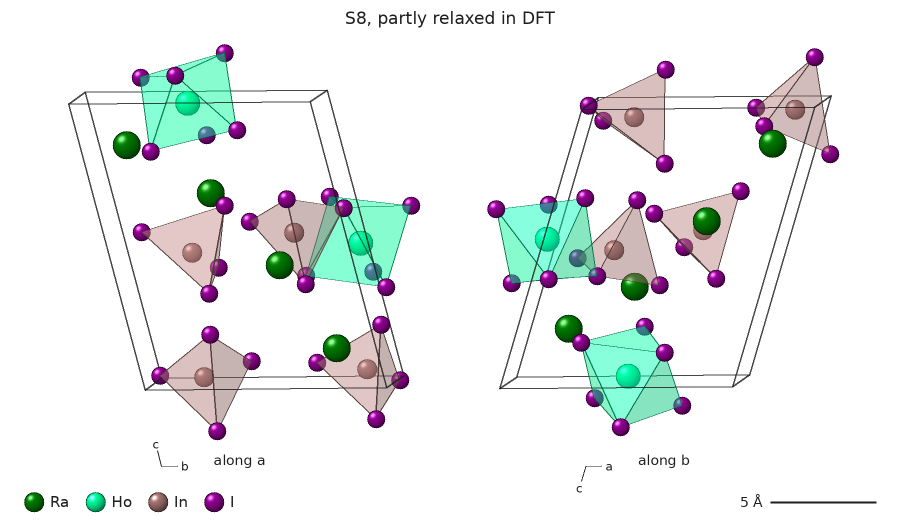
S8, partly relaxed in DFT, seen along a (left) and along b (right), with its conventional cell outlined. Polyhedra are drawn round Ho and In, and the bonds of Ra are left out.

Volume 47.36 Å³/atom. Energy +7.5 meV/atom above DFT's lowest, where the learned potential had +2.2 above its own lowest of these.
On the final k-mesh, 3×2×2, the largest force is 0.084 eV/Å.
The gap is 2.45 eV, and direct.
The valence top lies at k = (0.000, 0.000, 0.000) in the calculated cell's axes, and is 97% I p. Its inverse masses along x, y and z are 0.53, 0.79 and 0.15 per electron mass.
The conduction bottom lies at k = (0.000, 0.000, 0.000) in the calculated cell's axes, and is 47% In s, 38% I p, 5% I s, 3% I d and 3% Ho d. Its inverse masses along x, y and z are 0.46, 1.07 and 0.27 per electron mass.
The relaxation and the bands in r²SCAN+rVV10 took 6419 s on 16 CPU cores (AMD EPYC), not counting earlier runs of it.
The density of states per eV and atom, smeared by 0.1 eV, against the energy in eV from the valence top. An orbital's share counts only what lies in the atoms' spheres. Energies with no states are left out. Columns: total, In s, In p, I p, I d, Ho d, Ra d.
-5.4: 0.14 0.05 0.00 0.03 0.00 0.00 0.00
-5.2: 0.26 0.10 0.00 0.06 0.00 0.00 0.00
-5.0: 0.34 0.12 0.00 0.08 0.00 0.00 0.00
-4.8: 0.31 0.12 0.00 0.07 0.00 0.00 0.00
-4.6: 0.06 0.02 0.00 0.01 0.00 0.00 0.00
-3.4: 0.08 0.00 0.00 0.03 0.00 0.00 0.00
-3.2: 0.38 0.00 0.01 0.15 0.00 0.00 0.00
-3.0: 0.58 0.00 0.03 0.24 0.00 0.00 0.00
-2.8: 0.75 0.00 0.04 0.31 0.00 0.01 0.00
-2.6: 0.94 0.00 0.04 0.39 0.00 0.01 0.00
-2.4: 1.08 0.00 0.04 0.45 0.00 0.02 0.00
-2.2: 1.15 0.00 0.03 0.50 0.00 0.02 0.00
-2.0: 1.31 0.00 0.02 0.58 0.00 0.03 0.00
-1.8: 1.43 0.00 0.02 0.65 0.00 0.04 0.01
-1.6: 1.57 0.00 0.02 0.74 0.00 0.05 0.01
-1.4: 1.58 0.00 0.01 0.76 0.00 0.03 0.01
-1.2: 1.74 0.00 0.01 0.87 0.00 0.02 0.01
-1.0: 1.82 0.00 0.01 0.94 0.00 0.01 0.01
-0.8: 1.87 0.00 0.01 0.99 0.00 0.01 0.01
-0.6: 1.82 0.00 0.00 0.99 0.00 0.01 0.01
-0.4: 1.26 0.00 0.00 0.70 0.00 0.00 0.00
-0.2: 0.71 0.00 0.00 0.40 0.00 0.00 0.00
0.0: 0.44 0.00 0.00 0.25 0.00 0.00 0.00
0.2: 0.03 0.00 0.00 0.02 0.00 0.00 0.00
2.4: 0.12 0.04 0.00 0.04 0.00 0.00 0.00
2.6: 0.36 0.13 0.00 0.11 0.01 0.01 0.00
2.8: 0.42 0.15 0.00 0.13 0.01 0.01 0.00
3.0: 0.20 0.07 0.00 0.06 0.00 0.00 0.00
3.4: 0.02 0.00 0.00 0.00 0.00 0.01 0.00
3.6: 0.42 0.00 0.00 0.02 0.01 0.21 0.01
3.8: 0.57 0.00 0.01 0.03 0.02 0.29 0.01
4.0: 0.54 0.00 0.01 0.03 0.02 0.30 0.01
4.2: 0.14 0.00 0.00 0.01 0.00 0.06 0.00
4.4: 0.27 0.00 0.03 0.02 0.01 0.01 0.02
4.6: 0.67 0.00 0.08 0.04 0.03 0.02 0.05
4.8: 0.84 0.00 0.08 0.05 0.04 0.03 0.07
5.0: 0.85 0.00 0.06 0.05 0.04 0.04 0.08
5.2: 1.03 0.00 0.06 0.06 0.05 0.07 0.12
5.4: 1.18 0.00 0.05 0.07 0.05 0.11 0.15
5.6: 1.11 0.00 0.05 0.07 0.05 0.10 0.13
5.8: 1.14 0.00 0.05 0.08 0.06 0.13 0.14

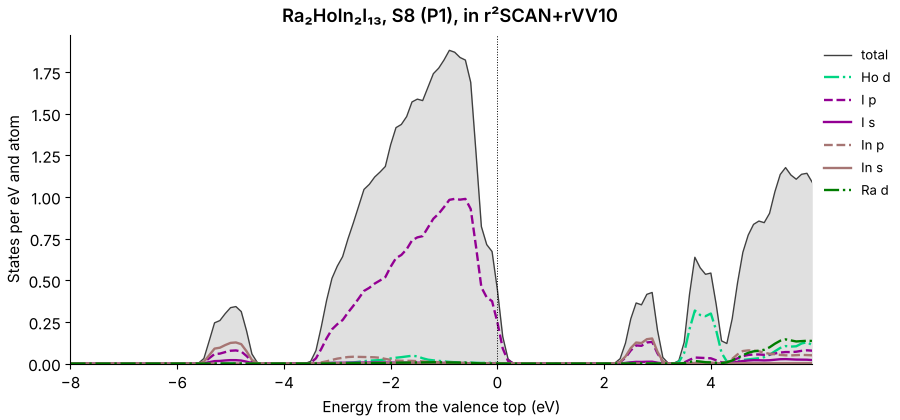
Density of states of S8, smeared by 0.1 eV. The gap on the k-mesh is 2.45 eV. The valence top has most weight on I p, and the conduction bottom on In s. No bands along a path were calculated for this cell of 36 atoms.

S9, an ordered state of polymorph S1, has 36 atoms in the cell that was calculated.
Its relaxation, from the learned potential's structure, with the volume in Å³/atom, the pressure in GPa, the largest force in eV/Å and the energy in meV/atom above the last step's:
49.120 -0.55 0.392 +14.43
48.144 -0.31 0.420 +13.47
47.516 -0.22 0.297 +8.75
47.240 -0.06 0.392 +6.51
47.057 +0.09 0.261 +5.51
47.110 +0.12 0.196 +4.08
47.440 -0.04 0.295 +4.89
47.081 -0.10 0.238 +3.73
46.637 0.00 0.315 +3.89
47.325 -0.06 0.151 +2.76
47.250 +0.01 0.266 +3.11
46.902 +0.04 0.199 +3.48
46.825 +0.03 0.101 +2.29
47.181 -0.03 0.178 +2.74
47.372 -0.04 0.180 +2.70
47.128 +0.03 0.112 +2.08
47.447 -0.04 0.130 +2.42
47.178 -0.06 0.187 +2.73
47.103 -0.01 0.213 +2.52
47.243 -0.06 0.107 +1.99
47.018 +0.01 0.147 +1.76
47.105 -0.01 0.102 +1.77
47.265 -0.03 0.089 +1.73
46.993 -0.03 0.091 +1.62
46.993 -0.02 0.092 +1.62
46.059 +0.26 0.102 +2.61
47.078 -0.01 0.233 +3.75
47.144 -0.02 0.114 +1.84
47.077 +0.06 0.111 +1.73
47.036 -0.01 0.067 +1.37
47.087 +0.01 0.165 +1.83
46.959 +0.02 0.092 +1.25
47.082 0.00 0.178 +1.24
47.050 -0.01 0.183 +1.31
47.001 -0.01 0.120 +0.96
47.055 -0.01 0.105 +0.93
47.088 -0.01 0.086 +0.69
47.018 +0.02 0.075 +0.71
47.050 -0.03 0.073 +0.52
47.079 -0.01 0.117 +0.70
46.998 +0.02 0.071 +0.46
47.054 +0.01 0.105 +0.48
47.006 -0.02 0.083 +0.29
47.006 -0.01 0.062 +0.30
47.005 +0.03 0.095 +0.34
47.107 -0.02 0.111 +0.24
46.953 +0.03 0.058 +0.21
46.889 +0.01 0.054 +0.19
47.120 -0.01 0.043 +0.14
47.048 +0.02 0.068 +0.12
47.044 -0.01 0.042 +0.04
47.020 +0.03 0.042 +0.05
47.091 0.00 0.034 0.00
Relaxed:
P1; a 11.315, b 11.327, c 16.155, α 110.3, β 92.6, γ 116.1
Ra 0.245 0.284 0.065
Ra 0.681 0.683 0.007
Ra 0.287 0.788 0.508
Ra 0.745 0.282 0.565
Ho 0.492 0.760 0.246
Ho 0.450 0.216 0.746
In 0.199 0.934 0.158
In 0.818 0.966 0.839
In 0.187 0.422 0.659
In 0.836 0.484 0.339
I 0.992 0.776 0.395
I 0.739 0.967 0.217
I 0.228 0.550 0.268
I 0.351 0.634 0.050
I 0.605 0.885 0.446
I 0.355 0.010 0.043
I 0.580 0.866 0.894
I 0.996 0.150 0.544
I 0.811 0.836 0.663
I 0.587 0.546 0.204
I 0.381 0.973 0.300
I 0.049 0.556 0.744
I 0.979 0.906 0.939
I 0.960 0.263 0.925
I 0.682 0.503 0.767
I 0.215 0.942 0.719
I 0.379 0.160 0.550
I 0.525 0.303 0.946
I 0.394 0.579 0.596
I 0.626 0.428 0.426
I 0.980 0.666 0.096
I 0.791 0.317 0.163
I 0.622 0.079 0.704
I 0.291 0.382 0.801
I 0.151 0.159 0.244
I 0.997 0.422 0.439
Ra has 8 I at 3.56–4.00 Å; Ho has 6 I at 2.93–3.08 Å; In has 4 I at 2.68–2.84 Å.
By those neighbours, the Ra polyhedra share corners and faces with one another and form sheets; no two Ho share an anion; no two In share an anion. All the bonds between cations and anions together form a three-dimensional network.

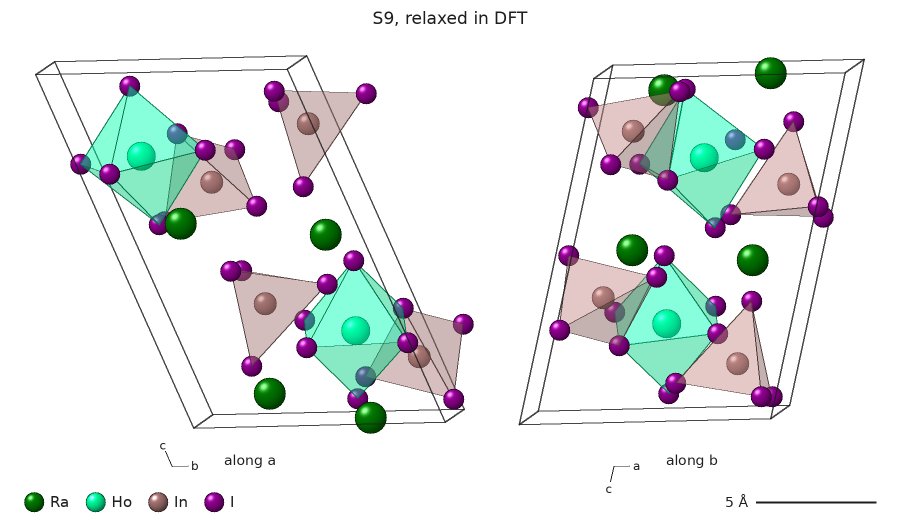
S9, relaxed in DFT, seen along a (left) and along b (right), with its conventional cell outlined. Polyhedra are drawn round Ho and In, and the bonds of Ra are left out.

Volume 47.09 Å³/atom. Energy 0.0 meV/atom above DFT's lowest, where the learned potential had +2.3 above its own lowest of these.
On the final k-mesh, 3×3×2, the largest force is 0.029 eV/Å.
The gap is 2.55 eV, and the smallest direct one 2.56 eV.
The valence top lies at k = (0.333, 0.333, 0.000) in the calculated cell's axes, and is 97% I p. Its inverse masses along x, y and z are 0.25, 0.41 and 0.27 per electron mass.
The conduction bottom lies at k = (0.000, 0.000, 0.000) in the calculated cell's axes, and is 47% In s, 40% I p and 7% I s. Its inverse masses along x, y and z are 1.04, 1.11 and 0.95 per electron mass.
The relaxation and the bands in r²SCAN+rVV10 took 25863 s on 16 CPU cores (AMD EPYC), not counting earlier runs of it.
The density of states per eV and atom, smeared by 0.1 eV, against the energy in eV from the valence top. An orbital's share counts only what lies in the atoms' spheres. Energies with no states are left out. Columns: total, In s, In p, I p, I d, Ho d, Ra d.
-5.2: 0.17 0.06 0.00 0.04 0.00 0.00 0.00
-5.0: 0.41 0.15 0.00 0.10 0.00 0.00 0.00
-4.8: 0.45 0.17 0.00 0.10 0.00 0.00 0.00
-4.6: 0.08 0.03 0.00 0.02 0.00 0.00 0.00
-3.4: 0.01 0.00 0.00 0.00 0.00 0.00 0.00
-3.2: 0.21 0.00 0.00 0.08 0.00 0.00 0.00
-3.0: 0.42 0.00 0.01 0.17 0.00 0.00 0.00
-2.8: 0.64 0.00 0.03 0.26 0.00 0.01 0.00
-2.6: 1.14 0.00 0.06 0.47 0.00 0.01 0.00
-2.4: 1.20 0.00 0.05 0.51 0.00 0.02 0.00
-2.2: 1.13 0.00 0.04 0.49 0.00 0.02 0.00
-2.0: 1.18 0.00 0.02 0.52 0.00 0.03 0.00
-1.8: 1.29 0.00 0.02 0.58 0.00 0.04 0.00
-1.6: 1.48 0.00 0.01 0.69 0.00 0.04 0.01
-1.4: 1.63 0.00 0.01 0.78 0.00 0.03 0.01
-1.2: 1.80 0.00 0.01 0.89 0.00 0.02 0.01
-1.0: 1.86 0.00 0.01 0.95 0.00 0.01 0.01
-0.8: 1.90 0.00 0.01 1.00 0.00 0.01 0.01
-0.6: 1.95 0.00 0.01 1.05 0.00 0.01 0.01
-0.4: 1.34 0.00 0.00 0.74 0.00 0.01 0.00
-0.2: 0.87 0.00 0.00 0.49 0.00 0.00 0.00
0.0: 0.50 0.00 0.00 0.28 0.00 0.00 0.00
0.2: 0.03 0.00 0.00 0.01 0.00 0.00 0.00
2.4: 0.01 0.01 0.00 0.00 0.00 0.00 0.00
2.6: 0.32 0.11 0.00 0.10 0.01 0.01 0.00
2.8: 0.52 0.18 0.00 0.16 0.01 0.01 0.00
3.0: 0.23 0.08 0.00 0.07 0.01 0.00 0.00
3.6: 0.23 0.00 0.00 0.01 0.01 0.12 0.01
3.8: 0.70 0.01 0.01 0.04 0.02 0.34 0.01
4.0: 0.50 0.00 0.01 0.03 0.02 0.28 0.01
4.2: 0.22 0.00 0.00 0.01 0.01 0.13 0.00
4.4: 0.14 0.00 0.02 0.01 0.01 0.00 0.01
4.6: 0.42 0.00 0.05 0.03 0.02 0.01 0.03
4.8: 0.54 0.00 0.03 0.03 0.02 0.02 0.06
5.0: 0.97 0.00 0.06 0.05 0.04 0.06 0.10
5.2: 1.17 0.00 0.08 0.07 0.05 0.07 0.12
5.4: 1.23 0.00 0.07 0.07 0.06 0.09 0.14
5.6: 1.17 0.00 0.06 0.07 0.06 0.10 0.13
5.8: 1.24 0.00 0.07 0.09 0.06 0.10 0.14

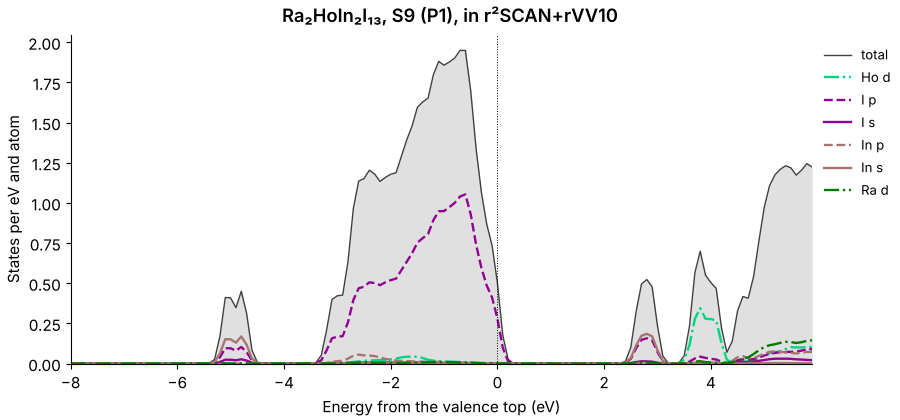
Density of states of S9, smeared by 0.1 eV. The gap on the k-mesh is 2.55 eV. The valence top has most weight on I p, and the conduction bottom on In s. No bands along a path were calculated for this cell of 36 atoms.
